# The electronic structure of SrCuHg3Au2I12, state by state

The nominal charges in SrCuHg3Au2I12 are Sr +2, Cu +2, Hg +2, Au +1 and I -1. A search with a learned interatomic potential found its low states, of which a few were chosen to stand for the rest. The states were relaxed in DFT (VASP 6.6.1, r²SCAN+rVV10, PAW, a cutoff of 600 eV, no spin-orbit coupling and no U), keeping their symmetry. They were picked by the potential's energies, as the lowest states of the close polymorphs and of some unlike ones, with samples of the orderings, so some low states are left out. The relaxations used a coarser k-mesh than the final energies and bands. Spins started parallel, so other magnetic orders weren't tried here. A structure is given by its space group, its conventional cell in Å and degrees, and one atom of each site, with its Wyckoff position and fractional coordinates. Wave vectors and meshes refer to the primitive cell that was calculated, which isn't always the one printed. An atom's neighbours are those within 1.2 times the distance of its nearest, with each distance scaled by the two atoms' covalent radii, and any within the sum of those radii.

F1-1, an ordered state, has 38 atoms in the cell that was calculated.
Its relaxation, from the learned potential's structure, with the volume in Å³/atom, the pressure in GPa, the largest force in eV/Å and the energy in meV/atom above the last step's:
36.533 +1.01 0.284 +5.43
37.268 +0.75 0.287 +3.96
37.661 +0.14 0.099 +0.50
37.527 +0.05 0.049 +0.20
37.710 -0.02 0.025 0.00
Relaxed:
P1; a 4.448, b 15.089, c 21.594, α 82.1, β 87.2, γ 87.5
Sr 0.501 0.800 0.864
Sr 0.109 0.524 0.325
Cu 0.004 0.973 0.798
Cu 0.607 0.521 0.195
Hg 0.843 0.232 0.993
Hg 0.532 0.613 0.646
Hg 0.199 0.944 0.358
Hg 0.523 0.099 0.637
Hg 0.988 0.673 0.052
Hg 0.605 0.324 0.486
Au 0.777 0.371 0.879
Au 0.296 0.444 0.795
Au 0.024 0.078 0.179
Au 0.836 0.760 0.494
I 0.648 0.995 0.428
I 0.054 0.026 0.580
I 0.963 0.933 0.918
I 0.771 0.014 0.087
I 0.993 0.244 0.120
I 0.017 0.644 0.924
I 0.634 0.382 0.278
I 0.579 0.593 0.779
I 0.129 0.248 0.429
I 0.519 0.791 0.592
I 0.282 0.139 0.271
I 0.024 0.826 0.749
I 0.592 0.511 0.445
I 0.060 0.516 0.609
I 0.568 0.417 0.985
I 0.128 0.511 0.128
I 0.475 0.786 0.065
I 0.366 0.152 0.941
I 0.032 0.912 0.239
I 0.496 0.065 0.768
I 0.161 0.740 0.395
I 0.569 0.288 0.616
I 0.608 0.663 0.250
I 0.003 0.303 0.781
Sr has 7 I at 3.30–3.82 Å; Cu has 4 I at 2.57–2.68 Å; Hg has 4 or 5 I at 2.76–3.30 Å; Au has 2 or 4 I at 2.57–2.65 Å.
By those neighbours, the Sr polyhedra share faces with one another and form chains; the Cu polyhedra share corners with one another and form chains; the Hg polyhedra share corners with one another and form chains; the Au polyhedra share corners with one another and form isolated groups. All the bonds between cations and anions together form a three-dimensional network.

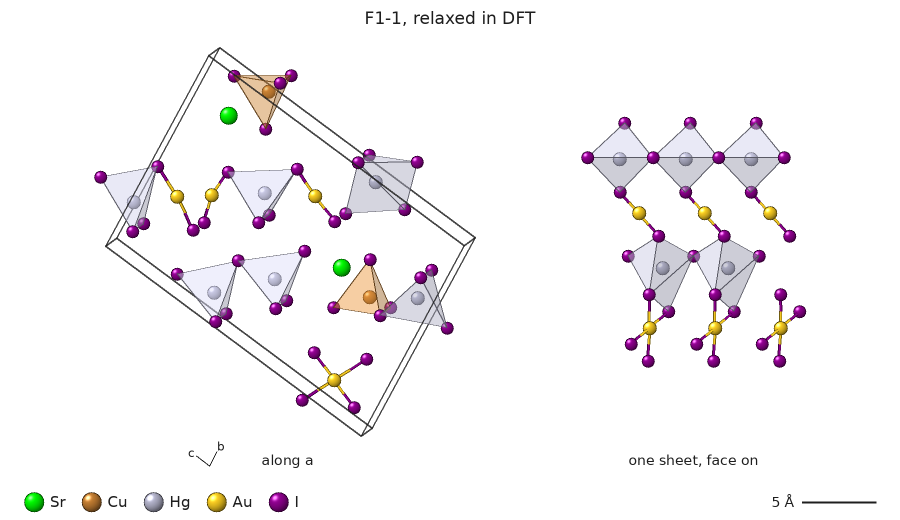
F1-1, relaxed in DFT, seen along a (left) and as one sheet, face on (right), with its conventional cell outlined. Polyhedra are drawn round Cu and Hg, and the bonds of Sr are left out.

Volume 37.71 Å³/atom. Energy +3.4 meV/atom above DFT's lowest, where the learned potential had +2.8 above its own lowest of these.
On the final k-mesh, 5×2×1, the largest force is 0.047 eV/Å.
The gap is 0.51 eV, and the smallest direct one 0.53 eV.
The valence top lies at k = (0.000, 0.500, 0.000) in the calculated cell's axes, and is 63% Cu d and 33% I p. Its inverse masses along x, y and z are 1.81, 0.15 and 0.00 per electron mass.
The conduction bottom lies at k = (0.400, 0.000, 0.000) in the calculated cell's axes, and is 61% I p and 33% Au d. Its inverse masses along x, y and z are 0.11, 0.27 and 0.06 per electron mass.
The relaxation and the bands in r²SCAN+rVV10 took 60.88 CPU core-hours.
In our DFT code, on that code's own k-mesh, r²SCAN without rVV10 gives a gap of 0.53 eV and the hybrid with 17.7% exact exchange 1.63 eV. That share is 1/ε∞, with ε∞ = 5.63 from r²SCAN's linear response for S1, since this one's own ε∞ wasn't calculated. Adding the shift gives 1.62 eV.
The density of states per eV and atom, smeared by 0.1 eV, against the energy in eV from the valence top. An orbital's share counts only what lies in the atoms' spheres. Energies with no states are left out. Columns: total, Cu d, Sr d, I p, I d, Au d, Hg s, Hg p, Hg d.
-7.4: 0.15 0.00 0.00 0.01 0.00 0.00 0.00 0.00 0.11
-7.2: 1.04 0.00 0.00 0.05 0.00 0.01 0.00 0.00 0.81
-7.0: 2.43 0.00 0.00 0.08 0.00 0.01 0.00 0.00 1.97
-6.8: 3.42 0.00 0.00 0.06 0.00 0.01 0.00 0.00 2.88
-6.6: 0.85 0.00 0.00 0.01 0.00 0.00 0.00 0.00 0.73
-6.4: 0.01 0.00 0.00 0.00 0.00 0.00 0.00 0.00 0.01
-6.2: 0.02 0.00 0.00 0.00 0.00 0.01 0.00 0.00 0.00
-6.0: 0.21 0.00 0.00 0.03 0.00 0.08 0.00 0.00 0.02
-5.8: 0.25 0.00 0.00 0.04 0.00 0.11 0.01 0.00 0.01
-5.6: 0.35 0.00 0.00 0.07 0.00 0.12 0.01 0.00 0.01
-5.4: 0.52 0.00 0.00 0.11 0.00 0.11 0.05 0.00 0.02
-5.2: 0.63 0.00 0.00 0.15 0.00 0.08 0.08 0.00 0.02
-5.0: 0.61 0.00 0.00 0.14 0.00 0.11 0.06 0.00 0.02
-4.8: 0.53 0.00 0.00 0.10 0.00 0.17 0.05 0.00 0.01
-4.6: 0.51 0.00 0.00 0.05 0.00 0.29 0.02 0.00 0.00
-4.4: 0.22 0.00 0.00 0.06 0.00 0.05 0.00 0.00 0.00
-4.2: 0.29 0.00 0.00 0.06 0.00 0.11 0.00 0.00 0.00
-4.0: 0.48 0.00 0.00 0.11 0.00 0.17 0.00 0.00 0.01
-3.8: 0.71 0.00 0.00 0.15 0.00 0.27 0.00 0.01 0.01
-3.6: 0.93 0.00 0.00 0.20 0.00 0.34 0.00 0.01 0.01
-3.4: 0.91 0.01 0.00 0.27 0.00 0.22 0.00 0.01 0.01
-3.2: 1.10 0.03 0.00 0.37 0.00 0.16 0.00 0.02 0.02
-3.0: 1.27 0.06 0.00 0.43 0.00 0.18 0.00 0.02 0.02
-2.8: 1.18 0.06 0.00 0.41 0.00 0.17 0.00 0.02 0.02
-2.6: 1.36 0.09 0.00 0.44 0.00 0.25 0.00 0.02 0.03
-2.4: 1.49 0.10 0.00 0.49 0.00 0.29 0.00 0.02 0.03
-2.2: 1.56 0.08 0.00 0.50 0.00 0.36 0.00 0.02 0.03
-2.0: 1.53 0.09 0.01 0.60 0.00 0.17 0.00 0.03 0.04
-1.8: 1.45 0.08 0.01 0.61 0.00 0.11 0.00 0.02 0.04
-1.6: 1.36 0.07 0.01 0.60 0.00 0.09 0.00 0.02 0.03
-1.4: 1.17 0.06 0.00 0.54 0.00 0.07 0.00 0.01 0.03
-1.2: 1.20 0.08 0.00 0.54 0.00 0.10 0.00 0.01 0.03
-1.0: 1.25 0.25 0.00 0.46 0.00 0.12 0.00 0.01 0.02
-0.8: 1.34 0.44 0.00 0.40 0.00 0.12 0.00 0.00 0.02
-0.6: 0.71 0.19 0.00 0.24 0.00 0.06 0.00 0.00 0.01
-0.4: 0.58 0.26 0.00 0.14 0.00 0.02 0.00 0.00 0.00
-0.2: 0.64 0.33 0.00 0.15 0.00 0.01 0.00 0.00 0.00
0.0: 0.24 0.12 0.00 0.06 0.00 0.00 0.00 0.00 0.00
0.2: 0.01 0.01 0.00 0.00 0.00 0.00 0.00 0.00 0.00
0.4: 0.08 0.00 0.00 0.03 0.00 0.02 0.00 0.00 0.00
0.6: 0.17 0.00 0.00 0.07 0.00 0.04 0.00 0.00 0.00
0.8: 0.01 0.00 0.00 0.00 0.00 0.00 0.00 0.00 0.00
1.0: 0.02 0.00 0.00 0.00 0.00 0.00 0.00 0.00 0.00
1.2: 0.03 0.00 0.00 0.01 0.00 0.00 0.01 0.00 0.00
1.4: 0.07 0.00 0.00 0.02 0.00 0.00 0.02 0.00 0.00
1.6: 0.38 0.00 0.00 0.11 0.01 0.00 0.09 0.00 0.00
1.8: 0.45 0.00 0.00 0.13 0.01 0.00 0.11 0.00 0.00
2.0: 0.45 0.00 0.00 0.14 0.01 0.00 0.11 0.00 0.00
2.2: 0.15 0.00 0.00 0.05 0.00 0.00 0.04 0.00 0.00
2.4: 0.06 0.00 0.00 0.02 0.00 0.00 0.01 0.00 0.00
2.6: 0.09 0.00 0.00 0.02 0.00 0.01 0.00 0.00 0.00
2.8: 0.12 0.00 0.00 0.03 0.00 0.01 0.00 0.00 0.00
3.0: 0.11 0.00 0.00 0.02 0.00 0.01 0.00 0.00 0.00
3.2: 0.19 0.00 0.00 0.03 0.01 0.01 0.00 0.00 0.00
3.4: 0.31 0.00 0.01 0.05 0.02 0.01 0.00 0.00 0.00
3.6: 0.26 0.00 0.02 0.04 0.01 0.01 0.00 0.00 0.00
3.8: 0.17 0.00 0.01 0.02 0.01 0.00 0.00 0.00 0.00
4.0: 0.33 0.00 0.03 0.02 0.02 0.00 0.00 0.02 0.00
4.2: 0.53 0.00 0.06 0.03 0.03 0.00 0.00 0.03 0.00
4.4: 0.61 0.01 0.07 0.04 0.03 0.00 0.00 0.03 0.00
4.6: 0.68 0.00 0.07 0.05 0.04 0.00 0.00 0.04 0.00
4.8: 0.81 0.01 0.08 0.06 0.05 0.00 0.00 0.06 0.01
5.0: 0.79 0.00 0.08 0.06 0.05 0.00 0.00 0.06 0.01
5.2: 0.91 0.01 0.11 0.07 0.05 0.00 0.00 0.06 0.01
5.4: 0.92 0.00 0.11 0.07 0.06 0.00 0.00 0.07 0.01
5.6: 0.89 0.00 0.13 0.06 0.06 0.00 0.00 0.07 0.01
5.8: 0.83 0.00 0.11 0.06 0.06 0.00 0.00 0.07 0.00
6.0: 0.70 0.00 0.07 0.05 0.05 0.00 0.00 0.08 0.00

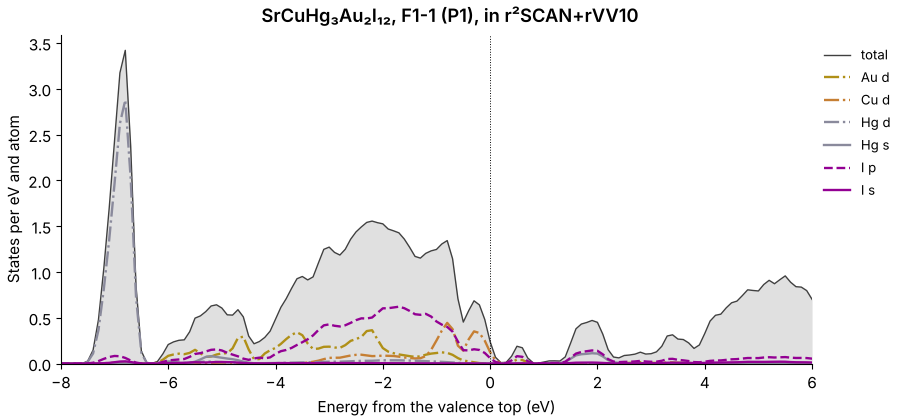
Density of states of F1-1, smeared by 0.1 eV. The gap on the k-mesh is 0.51 eV. The valence top has most weight on Cu d, and the conduction bottom on I p. No bands along a path were calculated for this cell of 38 atoms.

F1-148, an ordering of polymorph F1, has 38 atoms in the cell that was calculated.
Relaxed:
P1; a 4.378, b 15.509, c 21.265, α 96.0, β 90.4, γ 90.9
Sr 0.438 0.213 0.902
Sr 0.977 0.464 0.313
Cu 0.472 0.459 0.188
Cu 0.952 0.303 0.053
Hg 0.942 0.012 0.799
Hg 0.784 0.090 0.348
Hg 0.338 0.875 0.599
Hg 0.013 0.902 0.194
Hg 0.023 0.297 0.537
Hg 0.517 0.682 0.446
Au 0.277 0.764 0.029
Au 0.680 0.433 0.687
Au 0.135 0.639 0.866
Au 0.629 0.560 0.792
I 0.348 0.048 0.429
I 0.903 0.992 0.589
I 0.936 0.055 0.931
I 0.301 0.931 0.079
I 0.942 0.718 0.125
I 0.944 0.363 0.940
I 0.488 0.604 0.264
I 0.366 0.405 0.787
I 0.020 0.786 0.419
I 0.499 0.221 0.599
I 0.536 0.870 0.276
I 0.928 0.184 0.770
I 0.476 0.505 0.437
I 0.011 0.474 0.594
I 0.257 0.597 0.978
I 0.969 0.452 0.121
I 0.448 0.213 0.062
I 0.598 0.808 0.931
I 0.992 0.101 0.231
I 0.429 0.905 0.755
I 0.918 0.285 0.408
I 0.552 0.714 0.591
I 0.469 0.325 0.253
I 0.965 0.689 0.757
Sr has 7 I at 3.23–3.62 Å; Cu has 4 I at 2.60–2.66 Å; Hg has 3 to 5 I at 2.67–3.21 Å; Au has 2 or 4 I at 2.58–2.70 Å.
By those neighbours, the Sr polyhedra share faces with one another and form chains; the Cu polyhedra share corners with one another and form chains; the Hg polyhedra share corners with one another and form chains; the Au polyhedra share corners with one another and form isolated groups. All the bonds between cations and anions together form sheets.
Volume 37.78 Å³/atom. Energy +12.9 meV/atom above DFT's lowest, where the learned potential had +16.9 above its own lowest of these.
On the final k-mesh, 8×2×2, the largest force is 0.039 eV/Å.
It is a metal, with 0.218 states per eV and atom at the Fermi level (0.110 up and 0.108 down), whose weight in the atoms' spheres is 45% I p, 33% Cu d and 17% Au d.
The net moment's size is 0.04 μB for the 38 atoms.
The relaxation and the bands in r²SCAN+rVV10 took 3177 s on 60 CPU cores (AMD EPYC), not counting earlier runs of it.

F1-2, an ordering of polymorph F1, has 38 atoms in the cell that was calculated.
Its relaxation, from the learned potential's structure, with the volume in Å³/atom, the pressure in GPa, the largest force in eV/Å and the energy in meV/atom above the last step's:
36.790 +1.03 0.335 +5.45
37.530 +0.73 0.329 +4.14
37.847 +0.19 0.104 +0.65
37.959 +0.15 0.117 +0.27
38.312 -0.04 0.057 +0.42
38.555 -0.22 0.065 +0.70
38.330 -0.13 0.041 +0.35
37.780 +0.10 0.030 +0.21
37.936 +0.01 0.014 +0.07
38.145 -0.03 0.040 +0.07
38.876 -0.40 0.101 +1.23
38.239 -0.10 0.024 +0.10
38.194 -0.11 0.079 +0.08
38.101 -0.04 0.206 +0.23
38.065 -0.05 0.035 0.00
Relaxed:
P1; a 4.441, b 15.289, c 21.426, α 83.9, β 89.4, γ 89.8
Sr 0.535 0.183 0.137
Sr 0.028 0.475 0.682
Cu 0.038 0.022 0.206
Cu 0.517 0.457 0.810
Hg 0.977 0.101 0.640
Hg 0.520 0.908 0.370
Hg 0.090 0.907 0.802
Hg 0.959 0.302 0.460
Hg 0.011 0.281 0.941
Hg 0.552 0.704 0.532
Au 0.811 0.759 0.972
Au 0.320 0.437 0.314
Au 0.877 0.642 0.136
Au 0.370 0.567 0.209
I 0.503 0.043 0.572
I 0.017 0.987 0.423
I 0.038 0.048 0.085
I 0.830 0.925 0.921
I 0.141 0.708 0.878
I 0.041 0.330 0.068
I 0.518 0.606 0.743
I 0.623 0.409 0.212
I 0.042 0.778 0.590
I 0.486 0.223 0.403
I 0.569 0.866 0.727
I 0.030 0.173 0.251
I 0.539 0.517 0.564
I 0.006 0.481 0.407
I 0.790 0.594 0.025
I 0.013 0.450 0.879
I 0.516 0.170 0.927
I 0.473 0.813 0.064
I 0.054 0.102 0.766
I 0.539 0.933 0.237
I 0.061 0.289 0.588
I 0.517 0.722 0.401
I 0.528 0.329 0.742
I 0.050 0.702 0.240
Sr has 6 or 7 I at 3.29–3.64 Å; Cu has 4 I at 2.56–2.66 Å; Hg has 4 I at 2.73–3.01 Å; Au has 2 or 4 I at 2.58–2.66 Å.
By those neighbours, the Sr polyhedra share faces with one another and form chains; the Cu polyhedra share corners with one another and form chains; the Hg polyhedra share corners with one another and form chains; the Au polyhedra share corners with one another and form isolated groups. All the bonds between cations and anions together form sheets.

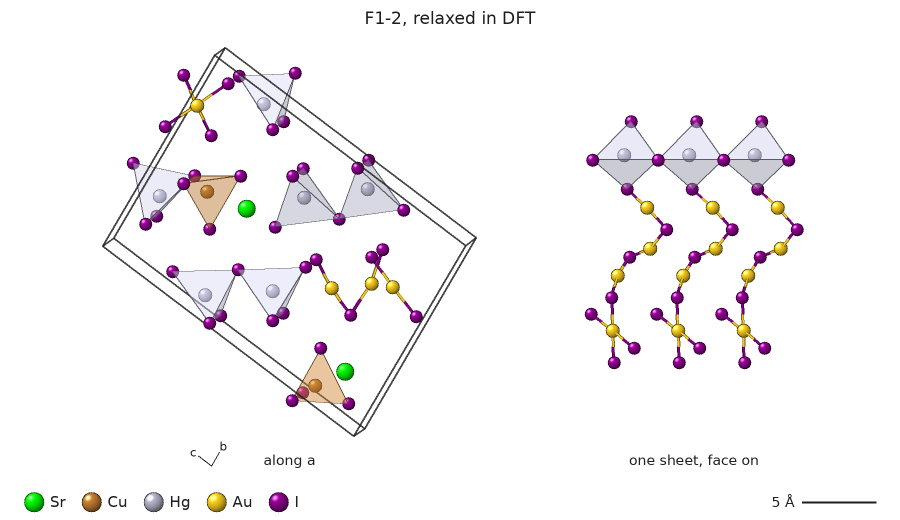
F1-2, relaxed in DFT, seen along a (left) and as one sheet, face on (right), with its conventional cell outlined. Polyhedra are drawn round Cu and Hg, and the bonds of Sr are left out.

Volume 38.06 Å³/atom. Energy +3.6 meV/atom above DFT's lowest, where the learned potential had +2.9 above its own lowest of these.
On the final k-mesh, 5×2×1, the largest force is 0.044 eV/Å.
The gap is 0.38 eV, and the smallest direct one 0.39 eV.
The valence top lies at k = (0.000, 0.500, 0.000) in the calculated cell's axes, and is 53% Cu d, 35% I p and 8% Au d. Its inverse masses along x, y and z are 1.65, 0.14 and -0.13 per electron mass.
The conduction bottom lies at k = (0.400, 0.000, 0.000) in the calculated cell's axes, and is 60% I p and 34% Au d. Its inverse masses along x, y and z are 0.06, 0.11 and 0.04 per electron mass.
The relaxation and the bands in r²SCAN+rVV10 took 6720 s on 60 CPU cores (Intel(R) Xeon(R) Processor).
In our DFT code, on that code's own k-mesh, r²SCAN without rVV10 gives a gap of 0.41 eV and the hybrid with 17.7% exact exchange 1.42 eV. That share is 1/ε∞, with ε∞ = 5.63 from r²SCAN's linear response for S1, since this one's own ε∞ wasn't calculated. Adding the shift gives 1.39 eV.
The density of states per eV and atom, smeared by 0.1 eV, against the energy in eV from the valence top. An orbital's share counts only what lies in the atoms' spheres. Energies with no states are left out. Columns: total, Cu d, Sr d, I p, I d, Au d, Hg s, Hg p, Hg d.
-7.6: 0.01 0.00 0.00 0.00 0.00 0.00 0.00 0.00 0.01
-7.4: 0.37 0.00 0.00 0.02 0.00 0.00 0.00 0.00 0.29
-7.2: 1.41 0.00 0.00 0.07 0.00 0.00 0.00 0.00 1.11
-7.0: 2.39 0.00 0.00 0.07 0.00 0.00 0.00 0.00 1.97
-6.8: 2.69 0.00 0.00 0.05 0.00 0.00 0.00 0.00 2.28
-6.6: 0.99 0.00 0.00 0.01 0.00 0.00 0.00 0.00 0.85
-6.4: 0.05 0.00 0.00 0.00 0.00 0.00 0.00 0.00 0.03
-6.2: 0.16 0.00 0.00 0.03 0.00 0.07 0.00 0.00 0.01
-6.0: 0.12 0.00 0.00 0.02 0.00 0.05 0.00 0.00 0.01
-5.8: 0.29 0.00 0.00 0.06 0.00 0.12 0.00 0.00 0.00
-5.6: 0.40 0.00 0.00 0.08 0.00 0.13 0.01 0.00 0.01
-5.4: 0.45 0.00 0.00 0.10 0.00 0.08 0.05 0.00 0.02
-5.2: 0.66 0.00 0.00 0.16 0.00 0.08 0.09 0.00 0.02
-5.0: 0.54 0.00 0.00 0.12 0.00 0.10 0.06 0.00 0.02
-4.8: 0.52 0.00 0.00 0.09 0.00 0.18 0.05 0.00 0.01
-4.6: 0.51 0.00 0.00 0.08 0.00 0.23 0.03 0.00 0.01
-4.4: 0.35 0.00 0.00 0.08 0.00 0.11 0.01 0.00 0.00
-4.2: 0.51 0.00 0.00 0.08 0.00 0.26 0.00 0.00 0.00
-4.0: 0.58 0.00 0.00 0.12 0.00 0.22 0.00 0.00 0.00
-3.8: 0.56 0.00 0.00 0.12 0.00 0.21 0.00 0.00 0.00
-3.6: 0.69 0.00 0.00 0.18 0.00 0.21 0.00 0.01 0.01
-3.4: 0.90 0.02 0.00 0.27 0.00 0.19 0.00 0.01 0.01
-3.2: 1.24 0.05 0.00 0.40 0.00 0.21 0.00 0.02 0.02
-3.0: 1.29 0.07 0.00 0.42 0.00 0.21 0.00 0.02 0.02
-2.8: 1.23 0.08 0.00 0.40 0.00 0.22 0.00 0.02 0.02
-2.6: 1.41 0.08 0.00 0.47 0.00 0.25 0.00 0.03 0.03
-2.4: 1.40 0.08 0.00 0.48 0.00 0.25 0.00 0.03 0.03
-2.2: 1.51 0.08 0.01 0.56 0.00 0.21 0.00 0.03 0.03
-2.0: 1.64 0.10 0.01 0.63 0.00 0.21 0.00 0.03 0.04
-1.8: 1.50 0.09 0.01 0.63 0.00 0.14 0.00 0.02 0.04
-1.6: 1.32 0.06 0.00 0.59 0.00 0.09 0.00 0.02 0.04
-1.4: 1.23 0.07 0.00 0.56 0.00 0.08 0.00 0.01 0.03
-1.2: 1.17 0.14 0.00 0.50 0.00 0.09 0.00 0.01 0.03
-1.0: 1.26 0.30 0.00 0.45 0.00 0.11 0.00 0.01 0.02
-0.8: 1.11 0.40 0.00 0.33 0.00 0.08 0.00 0.00 0.01
-0.6: 0.49 0.15 0.00 0.15 0.00 0.05 0.00 0.00 0.00
-0.4: 0.75 0.31 0.00 0.18 0.00 0.06 0.00 0.00 0.00
-0.2: 0.60 0.26 0.00 0.15 0.00 0.03 0.00 0.00 0.00
0.0: 0.17 0.08 0.00 0.05 0.00 0.01 0.00 0.00 0.00
0.2: 0.04 0.00 0.00 0.02 0.00 0.01 0.00 0.00 0.00
0.4: 0.21 0.00 0.00 0.09 0.00 0.05 0.00 0.00 0.00
0.6: 0.02 0.00 0.00 0.01 0.00 0.01 0.00 0.00 0.00
1.0: 0.02 0.00 0.00 0.00 0.00 0.00 0.00 0.00 0.00
1.2: 0.05 0.00 0.00 0.01 0.00 0.00 0.01 0.00 0.00
1.4: 0.09 0.00 0.00 0.02 0.00 0.00 0.02 0.00 0.00
1.6: 0.28 0.00 0.00 0.08 0.01 0.00 0.07 0.00 0.00
1.8: 0.48 0.00 0.00 0.15 0.01 0.00 0.12 0.00 0.00
2.0: 0.42 0.00 0.00 0.13 0.01 0.00 0.10 0.00 0.00
2.2: 0.26 0.00 0.00 0.08 0.01 0.00 0.05 0.00 0.00
2.4: 0.12 0.00 0.00 0.03 0.00 0.01 0.01 0.00 0.00
2.6: 0.11 0.00 0.00 0.03 0.00 0.01 0.00 0.00 0.00
2.8: 0.02 0.00 0.00 0.00 0.00 0.00 0.00 0.00 0.00
3.0: 0.16 0.00 0.00 0.03 0.01 0.01 0.00 0.00 0.00
3.2: 0.26 0.00 0.00 0.05 0.01 0.02 0.00 0.00 0.00
3.4: 0.28 0.00 0.01 0.04 0.01 0.01 0.00 0.00 0.00
3.6: 0.21 0.00 0.01 0.02 0.01 0.00 0.00 0.00 0.00
3.8: 0.12 0.00 0.01 0.01 0.01 0.00 0.00 0.00 0.00
4.0: 0.40 0.00 0.04 0.02 0.02 0.00 0.00 0.02 0.00
4.2: 0.52 0.00 0.07 0.03 0.03 0.00 0.00 0.02 0.00
4.4: 0.60 0.00 0.07 0.04 0.03 0.00 0.00 0.03 0.00
4.6: 0.80 0.01 0.08 0.05 0.04 0.00 0.00 0.05 0.01
4.8: 0.86 0.01 0.08 0.06 0.05 0.00 0.00 0.06 0.01
5.0: 0.80 0.01 0.08 0.06 0.05 0.00 0.00 0.06 0.01
5.2: 0.92 0.01 0.10 0.07 0.05 0.00 0.00 0.08 0.01
5.4: 0.90 0.00 0.10 0.07 0.05 0.00 0.00 0.08 0.01
5.6: 0.88 0.00 0.14 0.07 0.05 0.00 0.00 0.07 0.00
5.8: 0.78 0.00 0.11 0.06 0.05 0.00 0.00 0.07 0.00
6.0: 0.63 0.00 0.06 0.05 0.05 0.00 0.00 0.07 0.00
6.2: 0.68 0.00 0.04 0.04 0.06 0.00 0.00 0.08 0.01

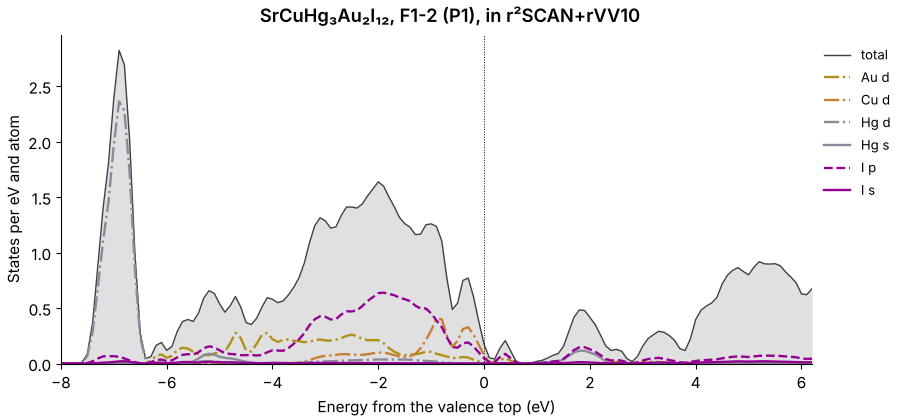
Density of states of F1-2, smeared by 0.1 eV. The gap on the k-mesh is 0.38 eV. The valence top has most weight on Cu d, and the conduction bottom on I p. No bands along a path were calculated for this cell of 38 atoms.

F1-63, an ordering of polymorph F1, has 38 atoms in the cell that was calculated.
Relaxed:
P1; a 4.370, b 15.509, c 21.425, α 97.9, β 91.0, γ 91.1
Sr 0.465 0.169 0.868
Sr 0.984 0.475 0.324
Cu 0.947 0.013 0.796
Cu 0.018 0.307 0.540
Hg 0.563 0.413 0.669
Hg 0.935 0.124 0.366
Hg 0.448 0.915 0.629
Hg 0.988 0.916 0.201
Hg 0.009 0.284 0.065
Hg 0.515 0.708 0.466
Au 0.544 0.465 0.197
Au 0.204 0.755 0.025
Au 0.108 0.637 0.857
Au 0.602 0.549 0.779
I 0.442 0.053 0.427
I 0.950 0.995 0.577
I 0.962 0.037 0.918
I 0.211 0.921 0.078
I 0.882 0.707 0.119
I 0.977 0.319 0.932
I 0.472 0.617 0.273
I 0.343 0.400 0.791
I 0.008 0.791 0.415
I 0.510 0.247 0.589
I 0.504 0.867 0.272
I 0.953 0.160 0.751
I 0.498 0.524 0.444
I 0.028 0.477 0.598
I 0.200 0.591 0.967
I 0.987 0.458 0.109
I 0.493 0.171 0.074
I 0.529 0.806 0.932
I 0.958 0.105 0.235
I 0.436 0.923 0.762
I 0.978 0.303 0.421
I 0.453 0.730 0.598
I 0.456 0.326 0.260
I 0.914 0.685 0.751
Sr has 6 or 7 I at 3.28–3.60 Å; Cu has 4 I at 2.54–2.76 Å; Hg has 4 I at 2.74–3.03 Å; Au has 2 or 4 I at 2.60–3.05 Å.
By those neighbours, the Sr polyhedra share faces with one another and form chains; the Cu polyhedra share corners with one another and form chains; the Hg polyhedra share corners with one another and form chains; the Au polyhedra share corners with one another and form isolated groups and chains. All the bonds between cations and anions together form sheets.
Volume 37.83 Å³/atom. Energy +13.1 meV/atom above DFT's lowest, where the learned potential had +11.4 above its own lowest of these.
On the final k-mesh, 8×2×2, the largest force is 0.031 eV/Å.
The gap is 0.18 eV, and the smallest direct one 0.19 eV.
The valence top lies at k = (0.000, 0.500, 0.500) in the calculated cell's axes, and is 65% Cu d and 33% I p. Its inverse masses along x, y and z are 1.61, 0.01 and 0.02 per electron mass.
The conduction bottom lies at k = (0.500, 0.000, 0.000) in the calculated cell's axes, and is 60% I p and 35% Au d. Its inverse masses along x, y and z are 0.01, 0.19 and 0.03 per electron mass.
The relaxation and the bands in r²SCAN+rVV10 took 22782 s on 60 CPU cores (AMD EPYC), not counting earlier runs of it.
In our DFT code, on that code's own k-mesh, r²SCAN without rVV10 gives a gap of 0.00 eV and the hybrid with 17.7% exact exchange 1.07 eV. That share is 1/ε∞, with ε∞ = 5.63 from r²SCAN's linear response for S1, since this one's own ε∞ wasn't calculated. Adding the shift gives 1.25 eV.

F1-7, an ordered state, assigned to no polymorph, has 38 atoms in the cell that was calculated.
Relaxed:
P1; a 4.427, b 15.602, c 20.905, α 84.4, β 90.0, γ 88.7
Sr 0.570 0.222 0.094
Sr 0.020 0.465 0.690
Cu 0.526 0.363 0.859
Cu 0.056 0.315 0.931
Hg 0.080 0.018 0.193
Hg 0.519 0.396 0.345
Hg 0.155 0.113 0.646
Hg 0.793 0.853 0.411
Hg 0.939 0.919 0.798
Hg 0.482 0.679 0.603
Au 0.690 0.770 0.969
Au 0.830 0.642 0.132
Au 0.333 0.561 0.208
Au 0.800 0.254 0.486
I 0.638 0.051 0.576
I 0.134 0.988 0.413
I 0.081 0.068 0.059
I 0.659 0.935 0.922
I 0.032 0.729 0.872
I 0.061 0.369 0.049
I 0.501 0.612 0.736
I 0.616 0.414 0.209
I 0.977 0.790 0.576
I 0.517 0.218 0.385
I 0.439 0.873 0.723
I 0.074 0.192 0.221
I 0.531 0.513 0.563
I 0.023 0.484 0.395
I 0.711 0.604 0.016
I 0.018 0.461 0.861
I 0.565 0.215 0.929
I 0.358 0.811 0.067
I 0.047 0.104 0.776
I 0.590 0.918 0.240
I 0.113 0.291 0.583
I 0.461 0.717 0.406
I 0.533 0.321 0.739
I 0.020 0.694 0.239
Sr has 7 or 8 I at 3.24–3.71 Å; Cu has 4 I at 2.59–2.71 Å; Hg has 2 to 5 I at 2.62–3.22 Å; Au has 2 or 4 I at 2.57–2.67 Å.
By those neighbours, the Sr polyhedra share faces with one another and form chains; the Cu polyhedra share corners and edges with one another and form chains; the Hg polyhedra share corners with one another and form isolated groups and chains; the Au polyhedra share corners with one another and form isolated groups. All the bonds between cations and anions together form isolated groups and sheets.
Volume 37.80 Å³/atom. Energy +7.6 meV/atom above DFT's lowest, where the learned potential had +5.7 above its own lowest of these.
On the final k-mesh, 5×2×1, the largest force is 0.034 eV/Å.
The gap is 0.08 eV, and the smallest direct one 0.13 eV.
The valence top lies at k = (0.000, 0.000, 0.000) in the calculated cell's axes, and is 69% Cu d and 30% I p. Its inverse masses along x, y and z are 1.87, 0.01 and 0.01 per electron mass.
The conduction bottom lies at k = (0.400, 0.500, 0.000) in the calculated cell's axes, and is 60% I p and 35% Au d. Its inverse masses along x, y and z are 0.06, 0.16 and 0.01 per electron mass.
The relaxation and the bands in r²SCAN+rVV10 took 89.75 CPU core-hours.

F1-SQS, a special quasirandom structure of polymorph F1, has 38 atoms in the cell that was calculated.
Relaxed:
P1; a 4.288, b 15.794, c 21.267, α 96.1, β 90.5, γ 93.4
Sr 0.498 0.836 0.141
Sr 0.888 0.506 0.687
Cu 0.337 0.213 0.946
Cu 0.955 0.875 0.624
Hg 0.362 0.587 0.332
Hg 0.743 0.419 0.134
Hg 0.516 0.105 0.375
Hg 0.990 0.048 0.788
Hg 0.970 0.711 0.941
Hg 0.380 0.305 0.529
Au 0.005 0.998 0.201
Au 0.437 0.521 0.814
Au 0.277 0.266 0.148
Au 0.955 0.746 0.473
I 0.471 0.942 0.583
I 0.994 0.024 0.430
I 0.024 0.959 0.074
I 0.140 0.055 0.916
I 0.854 0.286 0.907
I 0.964 0.692 0.076
I 0.344 0.370 0.741
I 0.593 0.609 0.219
I 0.873 0.223 0.584
I 0.458 0.776 0.402
I 0.522 0.134 0.735
I 0.013 0.853 0.261
I 0.391 0.484 0.564
I 0.906 0.524 0.404
I 0.304 0.454 0.051
I 0.911 0.537 0.904
I 0.492 0.819 0.917
I 0.573 0.185 0.058
I 0.964 0.874 0.745
I 0.553 0.110 0.242
I 0.938 0.710 0.590
I 0.436 0.285 0.397
I 0.414 0.656 0.743
I 0.015 0.361 0.238
Sr has 6 I at 3.28–3.40 Å; Cu has 4 I at 2.56–2.69 Å; Hg has 3 or 4 I at 2.66–3.18 Å; Au has 2 to 4 I at 2.57–2.97 Å.
By those neighbours, the Sr polyhedra share faces with one another and form chains; the Cu polyhedra share corners with one another and form chains; the Hg polyhedra share corners with one another and form chains; the Au polyhedra share corners with one another and form isolated groups and chains. All the bonds between cations and anions together form chains and sheets.
Volume 37.62 Å³/atom. Energy +32.1 meV/atom above DFT's lowest, where the learned potential had +43.2 above its own lowest of these.
On the final k-mesh, 8×2×2, the largest force is 0.058 eV/Å.
It is a metal, with 0.323 states per eV and atom at the Fermi level (0.186 up and 0.137 down), whose weight in the atoms' spheres is 52% I p, 34% Cu d and 10% Au d.
The net moment's size is 0.54 μB for the 38 atoms, with Cu -0.20 to 0.00 and I -0.09 to 0.00 in the atoms' spheres.
The relaxation and the bands in r²SCAN+rVV10 took 167.58 CPU core-hours.

S1, an ordered state, has 38 atoms in the cell that was calculated.
Its relaxation, from the learned potential's structure, with the volume in Å³/atom, the pressure in GPa, the largest force in eV/Å and the energy in meV/atom above the last step's:
36.808 +1.01 0.316 +5.34
37.549 +0.75 0.313 +4.01
37.909 +0.21 0.086 +0.50
38.190 -0.05 0.070 +0.20
38.232 -0.06 0.054 +0.11
38.153 -0.05 0.018 +0.04
37.997 +0.01 0.017 0.00
Relaxed:
P1; a 4.432, b 15.513, c 21.203, α 82.1, β 89.7, γ 89.7
Sr 0.531 0.168 0.137
Sr 0.986 0.479 0.688
Cu 0.037 0.017 0.210
Cu 0.488 0.457 0.816
Hg 0.031 0.112 0.641
Hg 0.528 0.916 0.379
Hg 0.027 0.910 0.808
Hg 0.037 0.314 0.456
Hg 0.012 0.277 0.942
Hg 0.473 0.709 0.543
Au 0.765 0.752 0.983
Au 0.800 0.462 0.301
Au 0.824 0.641 0.153
Au 0.307 0.557 0.229
I 0.525 0.051 0.577
I 0.026 0.994 0.431
I 0.031 0.036 0.087
I 0.777 0.918 0.929
I 0.092 0.703 0.889
I 0.033 0.317 0.071
I 0.479 0.607 0.748
I 0.533 0.408 0.205
I 0.979 0.781 0.600
I 0.532 0.235 0.403
I 0.504 0.866 0.735
I 0.030 0.165 0.252
I 0.487 0.523 0.568
I 0.033 0.495 0.407
I 0.744 0.590 0.042
I 0.983 0.449 0.885
I 0.512 0.167 0.931
I 0.433 0.806 0.075
I 0.000 0.103 0.771
I 0.538 0.930 0.244
I 0.986 0.298 0.589
I 0.534 0.731 0.410
I 0.489 0.332 0.748
I 0.052 0.704 0.251
Sr has 6 or 7 I at 3.28–3.72 Å; Cu has 4 I at 2.56–2.66 Å; Hg has 4 I at 2.74–2.99 Å; Au has 2 or 4 I at 2.58–2.66 Å.
By those neighbours, the Sr polyhedra share faces with one another and form chains; the Cu polyhedra share corners with one another and form chains; the Hg polyhedra share corners with one another and form chains; the Au polyhedra share corners with one another and form isolated groups. All the bonds between cations and anions together form sheets.

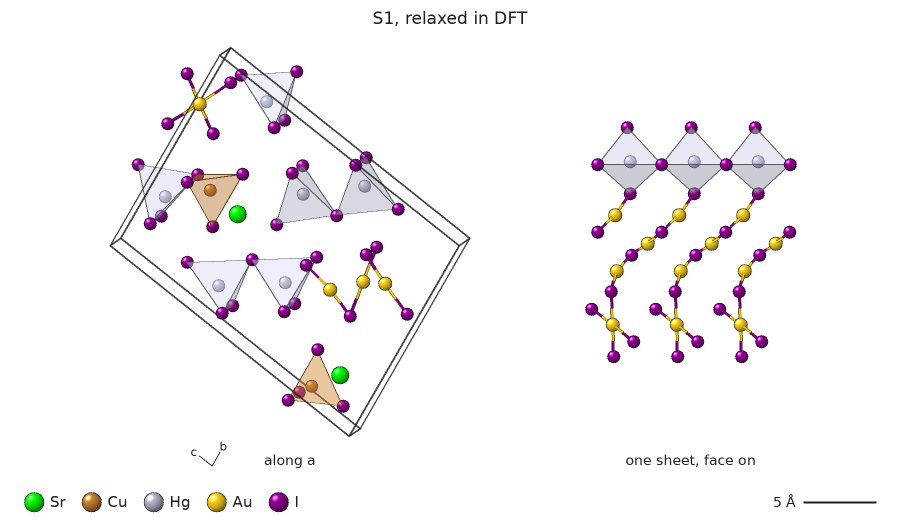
S1, relaxed in DFT, seen along a (left) and as one sheet, face on (right), with its conventional cell outlined. Polyhedra are drawn round Cu and Hg, and the bonds of Sr are left out.

Volume 38.00 Å³/atom. Energy 0.0 meV/atom above DFT's lowest, where the learned potential had 0.0 above its own lowest of these.
On the final k-mesh, 5×2×1, the largest force is 0.037 eV/Å.
The gap is 0.43 eV, and the smallest direct one 0.44 eV.
The valence top lies at k = (0.000, 0.500, 0.000) in the calculated cell's axes, and is 41% I p, 33% Cu d and 22% Au d. Its inverse masses along x, y and z are 1.24, 0.34 and -0.33 per electron mass.
The conduction bottom lies at k = (0.400, 0.000, 0.000) in the calculated cell's axes, and is 60% I p and 34% Au d. Its inverse masses along x, y and z are 0.06, 0.13 and -0.01 per electron mass.
The relaxation and the bands in r²SCAN+rVV10 took 87.7 CPU core-hours.
In our DFT code, on that code's own k-mesh, r²SCAN without rVV10 gives a gap of 0.47 eV and the hybrid with 17.7% exact exchange 1.41 eV. That share is 1/ε∞, with ε∞ = 5.63 from r²SCAN's linear response for this state. Adding the shift gives 1.36 eV.
The density of states per eV and atom, smeared by 0.1 eV, against the energy in eV from the valence top. An orbital's share counts only what lies in the atoms' spheres. Energies with no states are left out. Columns: total, Cu d, Sr d, I p, I d, Au d, Hg s, Hg p, Hg d.
-7.6: 0.01 0.00 0.00 0.00 0.00 0.00 0.00 0.00 0.01
-7.4: 0.37 0.00 0.00 0.02 0.00 0.00 0.00 0.00 0.28
-7.2: 1.36 0.00 0.00 0.06 0.00 0.00 0.00 0.00 1.07
-7.0: 2.39 0.00 0.00 0.07 0.00 0.00 0.00 0.00 1.97
-6.8: 2.69 0.00 0.00 0.05 0.00 0.00 0.00 0.00 2.28
-6.6: 1.03 0.00 0.00 0.01 0.00 0.00 0.00 0.00 0.89
-6.4: 0.04 0.00 0.00 0.00 0.00 0.00 0.00 0.00 0.03
-6.2: 0.09 0.00 0.00 0.02 0.00 0.04 0.00 0.00 0.01
-6.0: 0.20 0.00 0.00 0.04 0.00 0.08 0.00 0.00 0.01
-5.8: 0.27 0.00 0.00 0.06 0.00 0.10 0.00 0.00 0.00
-5.6: 0.41 0.00 0.00 0.08 0.00 0.16 0.01 0.00 0.01
-5.4: 0.42 0.00 0.00 0.09 0.00 0.06 0.05 0.00 0.02
-5.2: 0.71 0.00 0.00 0.17 0.00 0.09 0.09 0.00 0.02
-5.0: 0.47 0.00 0.00 0.11 0.00 0.08 0.06 0.00 0.01
-4.8: 0.46 0.00 0.00 0.08 0.00 0.14 0.04 0.00 0.01
-4.6: 0.62 0.00 0.00 0.09 0.00 0.29 0.03 0.00 0.01
-4.4: 0.52 0.00 0.00 0.09 0.00 0.22 0.01 0.00 0.00
-4.2: 0.36 0.00 0.00 0.06 0.00 0.18 0.00 0.00 0.00
-4.0: 0.63 0.00 0.00 0.12 0.00 0.25 0.00 0.00 0.00
-3.8: 0.56 0.00 0.00 0.10 0.00 0.23 0.00 0.00 0.00
-3.6: 0.74 0.01 0.00 0.20 0.00 0.21 0.00 0.01 0.01
-3.4: 0.89 0.02 0.00 0.27 0.00 0.19 0.00 0.01 0.01
-3.2: 1.19 0.05 0.00 0.39 0.00 0.18 0.00 0.02 0.02
-3.0: 1.27 0.07 0.00 0.41 0.00 0.22 0.00 0.02 0.02
-2.8: 1.28 0.09 0.00 0.39 0.00 0.28 0.00 0.02 0.02
-2.6: 1.42 0.09 0.00 0.46 0.00 0.28 0.00 0.03 0.03
-2.4: 1.37 0.08 0.00 0.47 0.00 0.25 0.00 0.03 0.03
-2.2: 1.49 0.08 0.01 0.56 0.00 0.20 0.00 0.03 0.04
-2.0: 1.60 0.11 0.01 0.64 0.00 0.16 0.00 0.03 0.04
-1.8: 1.45 0.09 0.01 0.62 0.00 0.11 0.00 0.02 0.04
-1.6: 1.34 0.07 0.00 0.61 0.00 0.07 0.00 0.02 0.04
-1.4: 1.21 0.07 0.00 0.56 0.00 0.07 0.00 0.02 0.04
-1.2: 1.14 0.16 0.00 0.48 0.00 0.08 0.00 0.01 0.03
-1.0: 1.41 0.32 0.00 0.53 0.00 0.09 0.00 0.01 0.02
-0.8: 1.04 0.36 0.00 0.32 0.00 0.07 0.00 0.00 0.01
-0.6: 0.54 0.14 0.00 0.15 0.00 0.08 0.00 0.00 0.00
-0.4: 0.71 0.30 0.00 0.17 0.00 0.04 0.00 0.00 0.00
-0.2: 0.57 0.25 0.00 0.15 0.00 0.03 0.00 0.00 0.00
0.0: 0.16 0.06 0.00 0.05 0.00 0.01 0.00 0.00 0.00
0.2: 0.02 0.00 0.00 0.01 0.00 0.00 0.00 0.00 0.00
0.4: 0.19 0.00 0.00 0.08 0.00 0.05 0.00 0.00 0.00
0.6: 0.06 0.00 0.00 0.03 0.00 0.01 0.00 0.00 0.00
1.0: 0.02 0.00 0.00 0.00 0.00 0.00 0.00 0.00 0.00
1.2: 0.05 0.00 0.00 0.01 0.00 0.00 0.01 0.00 0.00
1.4: 0.08 0.00 0.00 0.02 0.00 0.00 0.02 0.00 0.00
1.6: 0.23 0.00 0.00 0.07 0.01 0.00 0.06 0.00 0.00
1.8: 0.48 0.00 0.00 0.14 0.01 0.00 0.12 0.00 0.00
2.0: 0.45 0.00 0.00 0.14 0.01 0.00 0.11 0.00 0.00
2.2: 0.26 0.00 0.00 0.08 0.01 0.00 0.06 0.00 0.00
2.4: 0.13 0.00 0.00 0.03 0.00 0.01 0.01 0.00 0.00
2.6: 0.20 0.00 0.00 0.05 0.01 0.02 0.00 0.00 0.00
2.8: 0.14 0.00 0.00 0.03 0.01 0.01 0.00 0.00 0.00
3.0: 0.12 0.00 0.00 0.02 0.00 0.01 0.00 0.00 0.00
3.2: 0.11 0.00 0.00 0.02 0.01 0.01 0.00 0.00 0.00
3.4: 0.27 0.00 0.01 0.04 0.01 0.01 0.00 0.00 0.00
3.6: 0.21 0.00 0.01 0.02 0.01 0.00 0.00 0.00 0.00
3.8: 0.19 0.00 0.01 0.01 0.01 0.00 0.00 0.00 0.00
4.0: 0.30 0.00 0.03 0.02 0.01 0.00 0.00 0.01 0.00
4.2: 0.56 0.00 0.07 0.04 0.03 0.00 0.00 0.02 0.00
4.4: 0.58 0.01 0.07 0.04 0.03 0.00 0.00 0.03 0.00
4.6: 0.78 0.01 0.10 0.05 0.04 0.00 0.00 0.05 0.01
4.8: 0.86 0.01 0.09 0.06 0.05 0.00 0.00 0.06 0.01
5.0: 0.82 0.01 0.08 0.06 0.05 0.00 0.00 0.07 0.01
5.2: 0.83 0.01 0.08 0.06 0.05 0.00 0.00 0.07 0.01
5.4: 0.83 0.00 0.08 0.07 0.05 0.00 0.00 0.08 0.01
5.6: 0.91 0.00 0.14 0.07 0.06 0.00 0.00 0.07 0.01
5.8: 0.79 0.00 0.11 0.06 0.05 0.00 0.00 0.07 0.00
6.0: 0.58 0.00 0.06 0.04 0.04 0.00 0.00 0.06 0.00

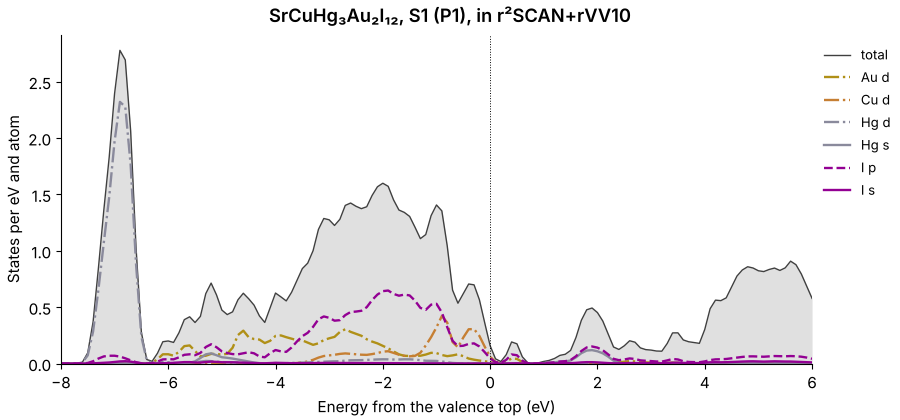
Density of states of S1, smeared by 0.1 eV. The gap on the k-mesh is 0.43 eV. The valence top has most weight on I p, and the conduction bottom on I p. No bands along a path were calculated for this cell of 38 atoms.

S10, an ordered state, has 38 atoms in the cell that was calculated.
Its relaxation, from the learned potential's structure, with the volume in Å³/atom, the pressure in GPa, the largest force in eV/Å and the energy in meV/atom above the last step's:
36.465 +1.03 0.311 +5.38
37.198 +0.76 0.305 +4.02
37.513 +0.25 0.094 +0.49
37.767 -0.10 0.036 +0.16
37.593 -0.04 0.048 +0.01
37.496 -0.01 0.076 +0.22
37.533 +0.04 0.047 +0.03
37.608 +0.01 0.026 0.00
Relaxed:
P1; a 4.456, b 14.996, c 21.637, α 82.0, β 87.2, γ 87.4
Sr 0.499 0.804 0.859
Sr 0.106 0.523 0.320
Cu 0.001 0.976 0.795
Cu 0.607 0.526 0.192
Hg 0.858 0.232 0.993
Hg 0.197 0.945 0.359
Hg 0.521 0.106 0.635
Hg 0.036 0.718 0.529
Hg 0.982 0.679 0.049
Hg 0.596 0.324 0.485
Au 0.322 0.567 0.681
Au 0.788 0.373 0.880
Au 0.314 0.444 0.796
Au 0.047 0.077 0.179
I 0.652 0.994 0.429
I 0.048 0.031 0.580
I 0.963 0.936 0.915
I 0.799 0.013 0.087
I 0.013 0.244 0.119
I 0.017 0.648 0.922
I 0.632 0.383 0.273
I 0.606 0.596 0.779
I 0.118 0.250 0.428
I 0.519 0.793 0.587
I 0.299 0.140 0.271
I 0.022 0.830 0.745
I 0.590 0.511 0.437
I 0.025 0.535 0.588
I 0.583 0.419 0.985
I 0.126 0.516 0.125
I 0.469 0.792 0.064
I 0.381 0.153 0.941
I 0.063 0.910 0.239
I 0.494 0.069 0.766
I 0.105 0.741 0.400
I 0.538 0.298 0.615
I 0.601 0.666 0.249
I 0.004 0.305 0.781
Sr has 7 I at 3.30–3.91 Å; Cu has 4 I at 2.58–2.68 Å; Hg has 4 or 5 I at 2.76–3.30 Å; Au has 2 or 4 I at 2.57–2.65 Å.
By those neighbours, the Sr polyhedra share faces with one another and form chains; the Cu polyhedra share corners with one another and form chains; the Hg polyhedra share corners with one another and form chains; the Au polyhedra share corners with one another and form isolated groups. All the bonds between cations and anions together form a three-dimensional network.

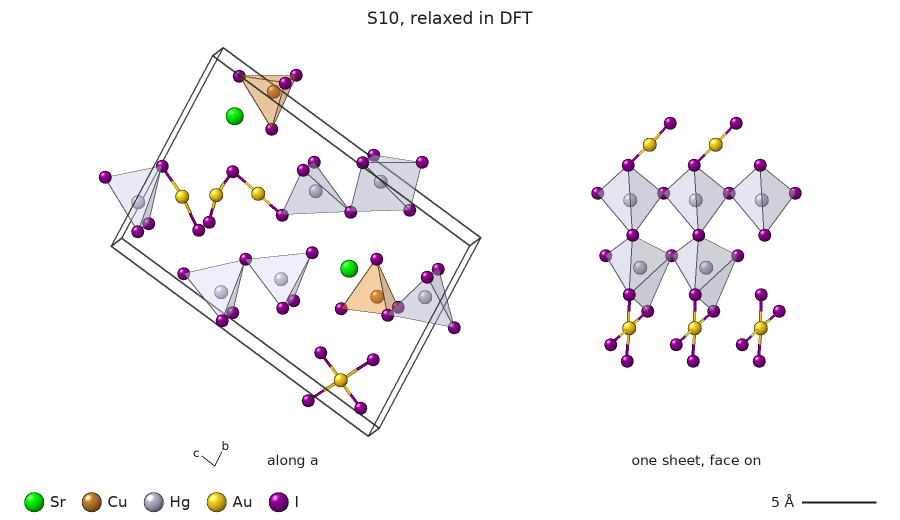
S10, relaxed in DFT, seen along a (left) and as one sheet, face on (right), with its conventional cell outlined. Polyhedra are drawn round Cu and Hg, and the bonds of Sr are left out.

Volume 37.61 Å³/atom. Energy +2.8 meV/atom above DFT's lowest, where the learned potential had +3.0 above its own lowest of these.
On the final k-mesh, 5×2×1, the largest force is 0.040 eV/Å.
The gap is 0.48 eV, and the smallest direct one 0.50 eV.
The valence top lies at k = (0.000, 0.500, 0.000) in the calculated cell's axes, and is 62% Cu d and 34% I p. Its inverse masses along x, y and z are 1.79, 0.08 and 0.01 per electron mass.
The conduction bottom lies at k = (0.400, 0.000, 0.000) in the calculated cell's axes, and is 60% I p and 32% Au d. Its inverse masses along x, y and z are 0.13, 0.23 and 0.12 per electron mass.
The relaxation and the bands in r²SCAN+rVV10 took 3651 s on 60 CPU cores (Intel(R) Xeon(R) Processor).
In our DFT code, on that code's own k-mesh, r²SCAN without rVV10 gives a gap of 0.48 eV and the hybrid with 17.7% exact exchange 1.56 eV. That share is 1/ε∞, with ε∞ = 5.63 from r²SCAN's linear response for S1, since this one's own ε∞ wasn't calculated. Adding the shift gives 1.56 eV.
The density of states per eV and atom, smeared by 0.1 eV, against the energy in eV from the valence top. An orbital's share counts only what lies in the atoms' spheres. Energies with no states are left out. Columns: total, Cu d, Sr d, I p, I d, Au d, Hg s, Hg p, Hg d.
-7.4: 0.17 0.00 0.00 0.01 0.00 0.00 0.00 0.00 0.13
-7.2: 1.06 0.00 0.00 0.05 0.00 0.01 0.00 0.00 0.83
-7.0: 2.27 0.00 0.00 0.07 0.00 0.01 0.00 0.00 1.84
-6.8: 3.16 0.00 0.00 0.06 0.00 0.01 0.00 0.00 2.65
-6.6: 1.15 0.00 0.00 0.02 0.00 0.00 0.00 0.00 0.98
-6.4: 0.10 0.00 0.00 0.00 0.00 0.00 0.00 0.00 0.08
-6.2: 0.03 0.00 0.00 0.01 0.00 0.01 0.00 0.00 0.00
-6.0: 0.22 0.00 0.00 0.04 0.00 0.09 0.00 0.00 0.03
-5.8: 0.33 0.00 0.00 0.06 0.00 0.13 0.01 0.00 0.01
-5.6: 0.40 0.00 0.00 0.08 0.00 0.14 0.01 0.00 0.01
-5.4: 0.46 0.00 0.00 0.10 0.00 0.10 0.04 0.00 0.02
-5.2: 0.60 0.00 0.00 0.14 0.00 0.09 0.07 0.00 0.02
-5.0: 0.59 0.00 0.00 0.13 0.00 0.10 0.07 0.00 0.02
-4.8: 0.54 0.00 0.00 0.09 0.00 0.19 0.05 0.00 0.01
-4.6: 0.45 0.00 0.00 0.05 0.00 0.26 0.02 0.00 0.01
-4.4: 0.29 0.00 0.00 0.07 0.00 0.07 0.01 0.00 0.00
-4.2: 0.52 0.00 0.00 0.09 0.00 0.24 0.01 0.00 0.01
-4.0: 0.52 0.00 0.00 0.10 0.00 0.21 0.00 0.00 0.01
-3.8: 0.63 0.00 0.00 0.13 0.00 0.25 0.00 0.00 0.01
-3.6: 0.71 0.00 0.00 0.18 0.00 0.21 0.00 0.01 0.01
-3.4: 0.91 0.01 0.00 0.28 0.00 0.19 0.00 0.01 0.01
-3.2: 1.15 0.03 0.00 0.36 0.00 0.21 0.00 0.02 0.02
-3.0: 1.25 0.06 0.00 0.40 0.00 0.23 0.00 0.02 0.02
-2.8: 1.33 0.08 0.00 0.42 0.00 0.25 0.00 0.02 0.02
-2.6: 1.32 0.09 0.00 0.43 0.00 0.24 0.00 0.02 0.03
-2.4: 1.34 0.09 0.00 0.45 0.00 0.23 0.00 0.02 0.03
-2.2: 1.50 0.08 0.00 0.54 0.00 0.26 0.00 0.02 0.03
-2.0: 1.56 0.09 0.01 0.60 0.00 0.20 0.00 0.03 0.04
-1.8: 1.52 0.09 0.01 0.65 0.00 0.11 0.00 0.02 0.04
-1.6: 1.37 0.07 0.00 0.62 0.00 0.08 0.00 0.02 0.04
-1.4: 1.19 0.07 0.00 0.54 0.00 0.07 0.00 0.01 0.03
-1.2: 1.19 0.10 0.00 0.54 0.00 0.08 0.00 0.01 0.03
-1.0: 1.21 0.26 0.00 0.45 0.00 0.10 0.00 0.01 0.02
-0.8: 1.28 0.44 0.00 0.41 0.00 0.07 0.00 0.00 0.02
-0.6: 0.64 0.17 0.00 0.22 0.00 0.06 0.00 0.00 0.01
-0.4: 0.69 0.27 0.00 0.17 0.00 0.06 0.00 0.00 0.00
-0.2: 0.62 0.31 0.00 0.15 0.00 0.01 0.00 0.00 0.00
0.0: 0.21 0.11 0.00 0.05 0.00 0.00 0.00 0.00 0.00
0.2: 0.01 0.00 0.00 0.00 0.00 0.00 0.00 0.00 0.00
0.4: 0.12 0.00 0.00 0.05 0.00 0.03 0.00 0.00 0.00
0.6: 0.13 0.00 0.00 0.06 0.00 0.03 0.00 0.00 0.00
1.0: 0.02 0.00 0.00 0.00 0.00 0.00 0.00 0.00 0.00
1.2: 0.03 0.00 0.00 0.01 0.00 0.00 0.01 0.00 0.00
1.4: 0.06 0.00 0.00 0.02 0.00 0.00 0.01 0.00 0.00
1.6: 0.37 0.00 0.00 0.11 0.01 0.00 0.09 0.00 0.00
1.8: 0.44 0.00 0.00 0.13 0.01 0.00 0.10 0.00 0.00
2.0: 0.45 0.00 0.00 0.14 0.01 0.00 0.11 0.00 0.00
2.2: 0.21 0.00 0.00 0.06 0.01 0.00 0.05 0.00 0.00
2.4: 0.09 0.00 0.00 0.02 0.00 0.01 0.00 0.00 0.00
2.6: 0.09 0.00 0.00 0.02 0.00 0.01 0.00 0.00 0.00
2.8: 0.11 0.00 0.00 0.02 0.00 0.01 0.00 0.00 0.00
3.0: 0.15 0.00 0.00 0.03 0.01 0.01 0.00 0.00 0.00
3.2: 0.21 0.00 0.00 0.04 0.01 0.02 0.00 0.00 0.00
3.4: 0.28 0.00 0.01 0.05 0.01 0.01 0.00 0.01 0.00
3.6: 0.23 0.00 0.02 0.03 0.01 0.00 0.00 0.00 0.00
3.8: 0.15 0.00 0.01 0.01 0.01 0.00 0.00 0.00 0.00
4.0: 0.32 0.00 0.02 0.02 0.02 0.00 0.00 0.02 0.00
4.2: 0.50 0.00 0.06 0.03 0.02 0.00 0.00 0.03 0.00
4.4: 0.63 0.01 0.07 0.04 0.03 0.00 0.00 0.03 0.00
4.6: 0.66 0.01 0.07 0.05 0.04 0.00 0.00 0.04 0.00
4.8: 0.75 0.01 0.07 0.06 0.04 0.00 0.00 0.05 0.01
5.0: 0.82 0.00 0.08 0.06 0.05 0.00 0.00 0.06 0.01
5.2: 0.87 0.01 0.10 0.07 0.05 0.00 0.00 0.07 0.01
5.4: 0.82 0.00 0.10 0.06 0.05 0.00 0.00 0.07 0.01
5.6: 0.94 0.00 0.14 0.07 0.06 0.00 0.00 0.07 0.01
5.8: 0.84 0.00 0.12 0.06 0.06 0.00 0.00 0.07 0.00
6.0: 0.67 0.00 0.07 0.05 0.05 0.00 0.00 0.07 0.00
6.2: 0.62 0.00 0.04 0.04 0.05 0.00 0.00 0.08 0.00

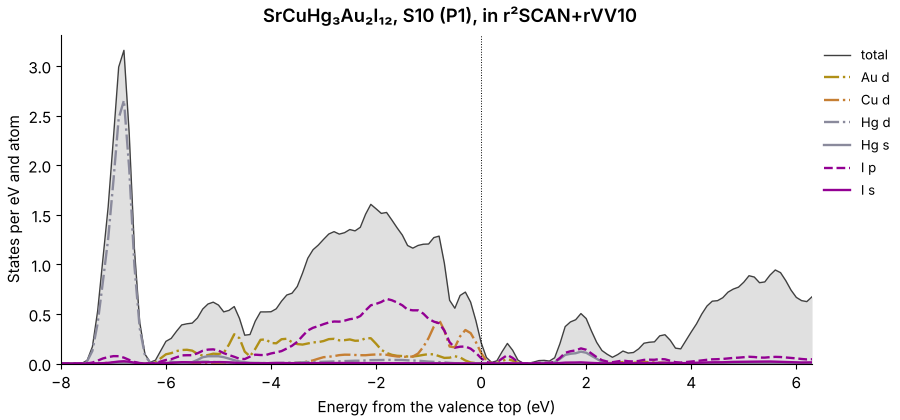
Density of states of S10, smeared by 0.1 eV. The gap on the k-mesh is 0.48 eV. The valence top has most weight on Cu d, and the conduction bottom on I p. No bands along a path were calculated for this cell of 38 atoms.

S11, an ordered state, has 38 atoms in the cell that was calculated.
Relaxed:
P1; a 4.402, b 16.317, c 21.330, α 76.4, β 84.7, γ 89.9
Sr 0.926 0.431 0.325
Sr 0.361 0.232 0.517
Cu 0.931 0.971 0.188
Cu 0.328 0.840 0.522
Hg 0.553 0.163 0.068
Hg 0.670 0.840 0.836
Hg 0.587 0.772 0.022
Hg 0.031 0.339 0.901
Hg 0.466 0.496 0.155
Hg 0.279 0.530 0.720
Au 0.647 0.908 0.354
Au 0.571 0.208 0.692
Au 0.069 0.090 0.683
Au 0.070 0.691 0.582
I 0.358 0.985 0.439
I 0.871 0.068 0.577
I 0.668 0.934 0.930
I 0.460 0.987 0.117
I 0.046 0.243 0.114
I 0.610 0.677 0.929
I 0.467 0.336 0.244
I 0.744 0.609 0.766
I 0.905 0.227 0.404
I 0.786 0.826 0.596
I 0.833 0.056 0.274
I 0.213 0.847 0.751
I 0.375 0.438 0.437
I 0.337 0.549 0.585
I 0.500 0.419 0.946
I 0.008 0.520 0.070
I 0.050 0.761 0.107
I 0.830 0.168 0.941
I 0.915 0.827 0.270
I 0.301 0.097 0.790
I 0.464 0.760 0.432
I 0.814 0.327 0.598
I 0.453 0.589 0.251
I 0.162 0.355 0.767
Sr has 7 I at 3.25–3.56 Å; Cu has 4 I at 2.56–2.71 Å; Hg has 4 I at 2.78–2.92 Å; Au has 2 or 4 I at 2.59–2.68 Å.
By those neighbours, the Sr polyhedra share edges and faces with one another and form chains; the Cu polyhedra share corners with one another and form chains; the Hg polyhedra share corners and edges with one another and form chains; the Au polyhedra share corners with one another and form isolated groups. All the bonds between cations and anions together form chains and sheets.
Volume 39.01 Å³/atom. Energy +4.5 meV/atom above DFT's lowest, where the learned potential had +3.0 above its own lowest of these.
On the final k-mesh, 5×2×1, the largest force is 0.042 eV/Å.
The gap is 0.43 eV, and the smallest direct one 0.45 eV.
The valence top lies at k = (0.000, 0.000, 0.000) in the calculated cell's axes, and is 58% Cu d, 35% I p and 4% Au d. Its inverse masses along x, y and z are 0.35, 0.03 and 0.01 per electron mass.
The conduction bottom lies at k = (0.400, 0.000, 0.000) in the calculated cell's axes, and is 56% I p, 32% Au d and 8% Cu d. Its inverse masses along x, y and z are 0.06, 0.02 and 0.02 per electron mass.
The relaxation and the bands in r²SCAN+rVV10 took 4484 s on 60 CPU cores (Intel(R) Xeon(R) Processor).
In our DFT code, on that code's own k-mesh, r²SCAN without rVV10 gives a gap of 0.44 eV and the hybrid with 17.7% exact exchange 1.48 eV. That share is 1/ε∞, with ε∞ = 5.63 from r²SCAN's linear response for S1, since this one's own ε∞ wasn't calculated. Adding the shift gives 1.47 eV.

S12, an ordered state, has 38 atoms in the cell that was calculated.
Relaxed:
P1; a 4.413, b 16.132, c 21.460, α 104.5, β 94.8, γ 91.6
Sr 0.966 0.443 0.682
Sr 0.341 0.243 0.488
Cu 0.044 0.969 0.809
Cu 0.341 0.843 0.478
Hg 0.527 0.166 0.928
Hg 0.858 0.866 0.167
Hg 0.834 0.638 0.365
Hg 0.530 0.776 0.989
Hg 0.230 0.338 0.107
Hg 0.604 0.507 0.854
Au 0.188 0.907 0.644
Au 0.972 0.227 0.318
Au 0.469 0.106 0.322
Au 0.740 0.507 0.243
I 0.388 0.989 0.560
I 0.759 0.076 0.424
I 0.672 0.949 0.074
I 0.579 0.987 0.880
I 0.008 0.249 0.887
I 0.682 0.692 0.084
I 0.486 0.346 0.761
I 0.070 0.640 0.239
I 0.894 0.236 0.600
I 0.804 0.818 0.407
I 0.068 0.056 0.725
I 0.355 0.877 0.254
I 0.422 0.453 0.573
I 0.361 0.567 0.419
I 0.753 0.424 0.065
I 0.134 0.528 0.938
I 0.026 0.773 0.904
I 0.362 0.168 0.055
I 0.996 0.822 0.727
I 0.145 0.120 0.217
I 0.308 0.758 0.564
I 0.827 0.345 0.415
I 0.519 0.602 0.760
I 0.417 0.370 0.242
Sr has 7 I at 3.25–3.59 Å; Cu has 4 I at 2.56–2.68 Å; Hg has 4 I at 2.73–3.00 Å; Au has 2 or 4 I at 2.57–2.69 Å.
By those neighbours, the Sr polyhedra share edges and faces with one another and form chains; the Cu polyhedra share corners with one another and form chains; the Hg polyhedra share corners and edges with one another and form chains; the Au polyhedra share corners with one another and form isolated groups. All the bonds between cations and anions together form chains and sheets.
Volume 38.75 Å³/atom. Energy +3.7 meV/atom above DFT's lowest, where the learned potential had +3.0 above its own lowest of these.
On the final k-mesh, 5×2×1, the largest force is 0.041 eV/Å.
The gap is 0.51 eV, and the smallest direct one 0.53 eV.
The valence top lies at k = (0.000, 0.500, 0.000) in the calculated cell's axes, and is 67% Cu d and 30% I p. Its inverse masses along x, y and z are 0.93, 0.00 and -0.05 per electron mass.
The conduction bottom lies at k = (0.400, 0.000, 0.000) in the calculated cell's axes, and is 57% I p, 31% Au d and 9% Cu d. Its inverse masses along x, y and z are 0.06, 0.03 and -0.02 per electron mass.
The relaxation and the bands in r²SCAN+rVV10 took 4435 s on 60 CPU cores (Intel(R) Xeon(R) Processor), not counting earlier runs of it.
In our DFT code, on that code's own k-mesh, r²SCAN without rVV10 gives a gap of 0.51 eV and the hybrid with 17.7% exact exchange 1.60 eV. That share is 1/ε∞, with ε∞ = 5.63 from r²SCAN's linear response for S1, since this one's own ε∞ wasn't calculated. Adding the shift gives 1.60 eV.

S133, an ordered state, has 38 atoms in the cell that was calculated.
Relaxed:
P1; a 4.424, b 15.766, c 21.337, α 103.8, β 90.4, γ 90.4
Sr 0.567 0.421 0.676
Sr 0.076 0.211 0.485
Cu 0.152 0.808 0.484
Cu 0.538 0.449 0.141
Hg 0.920 0.243 0.016
Hg 0.386 0.886 0.173
Hg 0.529 0.043 0.851
Hg 0.533 0.615 0.331
Hg 0.857 0.728 0.984
Hg 0.090 0.485 0.847
Au 0.302 0.892 0.650
Au 0.323 0.209 0.316
Au 0.800 0.080 0.321
Au 0.866 0.452 0.315
I 0.045 0.960 0.559
I 0.585 0.044 0.425
I 0.712 0.927 0.081
I 0.021 0.977 0.907
I 0.652 0.230 0.894
I 0.182 0.685 0.075
I 0.082 0.321 0.755
I 0.591 0.610 0.203
I 0.577 0.211 0.598
I 0.644 0.785 0.413
I 0.364 0.054 0.724
I 0.063 0.857 0.268
I 0.061 0.431 0.566
I 0.144 0.550 0.414
I 0.045 0.424 0.070
I 0.590 0.500 0.931
I 0.486 0.756 0.894
I 0.392 0.162 0.065
I 0.570 0.827 0.739
I 0.040 0.111 0.218
I 0.213 0.732 0.577
I 0.573 0.317 0.414
I 0.058 0.582 0.752
I 0.566 0.352 0.222
Sr has 7 I at 3.25–3.51 Å; Cu has 4 I at 2.57–2.69 Å; Hg has 2 to 4 I at 2.62–2.97 Å; Au has 2 or 4 I at 2.58–2.69 Å.
By those neighbours, the Sr polyhedra share edges and faces with one another and form chains; the Cu polyhedra share corners with one another and form chains; the Hg polyhedra share corners with one another and form isolated groups and chains; the Au polyhedra share corners with one another and form isolated groups. All the bonds between cations and anions together form isolated groups, chains and sheets.
Volume 38.04 Å³/atom. Energy +7.1 meV/atom above DFT's lowest, where the learned potential had +7.9 above its own lowest of these.
On the final k-mesh, 5×2×1, the largest force is 0.051 eV/Å.
The gap is 0.25 eV, and the smallest direct one 0.27 eV.
The valence top lies at k = (0.000, 0.500, 0.000) in the calculated cell's axes, and is 66% Cu d and 30% I p. Its inverse masses along x, y and z are 1.66, 0.03 and -0.02 per electron mass.
The conduction bottom lies at k = (0.400, 0.000, 0.000) in the calculated cell's axes, and is 58% I p, 32% Au d and 4% Cu d. Its inverse masses along x, y and z are 0.04, 0.14 and 0.08 per electron mass.
The relaxation and the bands in r²SCAN+rVV10 took 95.82 CPU core-hours.
In our DFT code, on that code's own k-mesh, r²SCAN without rVV10 gives a gap of 0.26 eV and the hybrid with 17.7% exact exchange 1.35 eV. That share is 1/ε∞, with ε∞ = 5.63 from r²SCAN's linear response for S1, since this one's own ε∞ wasn't calculated. Adding the shift gives 1.34 eV.

S1503, an ordered state, has 38 atoms in the cell that was calculated.
Relaxed:
P1; a 8.745, b 8.856, c 21.762, α 87.1, β 84.0, γ 61.7
Sr 0.829 0.422 0.339
Sr 0.124 0.568 0.671
Cu 0.541 0.042 0.970
Cu 0.947 0.753 0.828
Hg 0.438 0.692 0.026
Hg 0.693 0.207 0.903
Hg 0.143 0.613 0.173
Hg 0.482 0.762 0.507
Hg 0.186 0.127 0.144
Hg 0.405 0.261 0.521
Au 0.159 0.082 0.661
Au 0.026 0.966 0.765
Au 0.809 0.934 0.342
Au 0.847 0.518 0.847
I 0.909 0.082 0.422
I 0.079 0.910 0.587
I 0.884 0.842 0.941
I 0.995 0.500 0.099
I 0.543 0.438 0.107
I 0.400 0.871 0.921
I 0.701 0.203 0.263
I 0.278 0.659 0.787
I 0.379 0.120 0.420
I 0.533 0.387 0.601
I 0.208 0.236 0.259
I 0.717 0.232 0.771
I 0.911 0.670 0.423
I 0.019 0.407 0.563
I 0.914 0.324 0.944
I 0.036 0.969 0.088
I 0.539 0.970 0.089
I 0.342 0.366 0.948
I 0.701 0.786 0.265
I 0.248 0.208 0.749
I 0.427 0.599 0.419
I 0.585 0.887 0.592
I 0.237 0.738 0.261
I 0.742 0.730 0.755
Sr has 6 I at 3.24–3.42 Å; Cu has 3 or 4 I at 2.53–2.68 Å; Hg has 2 to 4 I at 2.64–3.08 Å; Au has 2 or 4 I at 2.58–2.71 Å.
By those neighbours, no two Sr share an anion; the Cu polyhedra share corners with one another and form isolated groups; the Hg polyhedra share corners with one another and form isolated groups; no two Au share an anion. All the bonds between cations and anions together form chains.
Volume 38.85 Å³/atom. Energy +18.8 meV/atom above DFT's lowest, where the learned potential had +22.5 above its own lowest of these.
On the final k-mesh, 3×3×1, the largest force is 0.034 eV/Å.
The gap is 0.30 eV, and the smallest direct one 0.33 eV.
The valence top lies at k = (0.333, 0.000, 0.000) in the calculated cell's axes, and is 46% Cu d, 30% I p and 19% Au d. Its inverse masses along x, y and z are 0.14, 0.71 and -0.22 per electron mass.
The conduction bottom lies at k = (-0.333, 0.333, 0.000) in the calculated cell's axes, and is 62% I p and 33% Au d. Its inverse masses along x, y and z are 0.13, 0.33 and 0.16 per electron mass.
The relaxation and the bands in r²SCAN+rVV10 took 161.35 CPU core-hours.
In our DFT code, on that code's own k-mesh, r²SCAN without rVV10 gives a gap of 0.28 eV and the hybrid with 17.7% exact exchange 1.10 eV. That share is 1/ε∞, with ε∞ = 5.63 from r²SCAN's linear response for S1, since this one's own ε∞ wasn't calculated. Adding the shift gives 1.13 eV.

S2, an ordered state, has 38 atoms in the cell that was calculated.
Its relaxation, from the learned potential's structure, with the volume in Å³/atom, the pressure in GPa, the largest force in eV/Å and the energy in meV/atom above the last step's:
36.886 +1.04 0.308 +5.48
37.629 +0.89 0.310 +4.08
38.379 +0.18 0.139 +0.92
37.813 +0.02 0.103 +0.31
37.964 +0.05 0.034 0.00
Relaxed:
P1; a 4.426, b 15.576, c 21.134, α 97.7, β 91.9, γ 91.3
Sr 0.423 0.831 0.136
Sr 0.938 0.525 0.687
Cu 0.938 0.988 0.207
Cu 0.458 0.546 0.815
Hg 0.003 0.894 0.637
Hg 0.457 0.095 0.374
Hg 0.880 0.095 0.799
Hg 0.972 0.694 0.455
Hg 0.931 0.724 0.940
Hg 0.393 0.301 0.535
Au 0.207 0.241 0.979
Au 0.672 0.551 0.302
Au 0.589 0.370 0.148
Au 0.121 0.459 0.222
I 0.476 0.956 0.572
I 0.957 0.018 0.427
I 0.931 0.960 0.083
I 0.146 0.080 0.919
I 0.874 0.301 0.888
I 0.901 0.683 0.070
I 0.443 0.398 0.746
I 0.391 0.606 0.206
I 0.905 0.229 0.593
I 0.459 0.773 0.402
I 0.402 0.141 0.728
I 0.937 0.843 0.253
I 0.415 0.486 0.566
I 0.935 0.514 0.406
I 0.293 0.400 0.043
I 0.973 0.553 0.885
I 0.442 0.834 0.927
I 0.534 0.172 0.065
I 0.910 0.902 0.766
I 0.450 0.077 0.239
I 0.923 0.709 0.589
I 0.436 0.279 0.403
I 0.456 0.671 0.747
I 0.891 0.309 0.241
Sr has 6 or 7 I at 3.27–3.75 Å; Cu has 4 I at 2.56–2.67 Å; Hg has 4 I at 2.73–3.00 Å; Au has 2 or 4 I at 2.58–2.68 Å.
By those neighbours, the Sr polyhedra share faces with one another and form chains; the Cu polyhedra share corners with one another and form chains; the Hg polyhedra share corners with one another and form chains; the Au polyhedra share corners with one another and form isolated groups. All the bonds between cations and anions together form sheets.

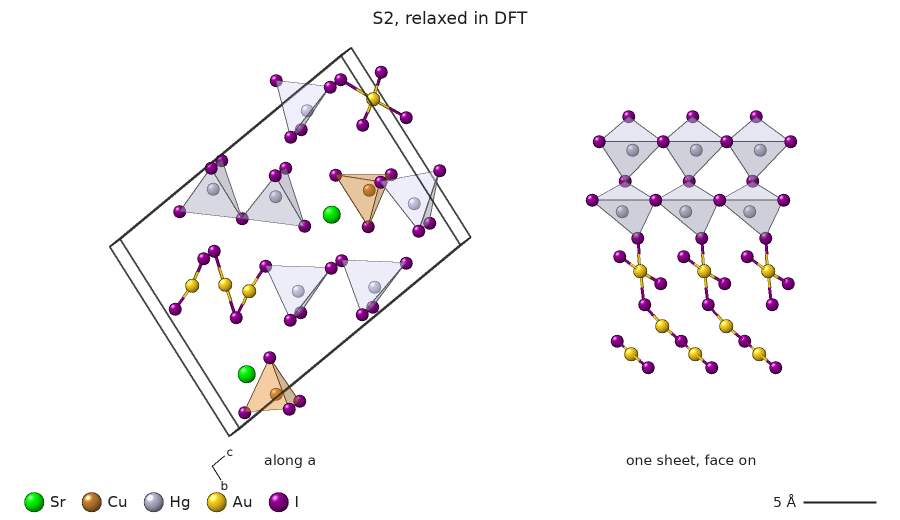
S2, relaxed in DFT, seen along a (left) and as one sheet, face on (right), with its conventional cell outlined. Polyhedra are drawn round Cu and Hg, and the bonds of Sr are left out.

Volume 37.96 Å³/atom. Energy +2.6 meV/atom above DFT's lowest, where the learned potential had +2.4 above its own lowest of these.
On the final k-mesh, 5×2×1, the largest force is 0.054 eV/Å.
The gap is 0.45 eV, and the smallest direct one 0.48 eV.
The valence top lies at k = (0.000, 0.500, 0.000) in the calculated cell's axes, and is 44% Cu d, 38% I p and 14% Au d. Its inverse masses along x, y and z are 1.08, 0.05 and -0.26 per electron mass.
The conduction bottom lies at k = (0.400, 0.000, 0.000) in the calculated cell's axes, and is 60% I p and 34% Au d. Its inverse masses along x, y and z are 0.08, 0.14 and 0.07 per electron mass.
The relaxation and the bands in r²SCAN+rVV10 took 2689 s on 60 CPU cores (Intel(R) Xeon(R) Processor).
In our DFT code, on that code's own k-mesh, r²SCAN without rVV10 gives a gap of 0.48 eV and the hybrid with 17.7% exact exchange 1.41 eV. That share is 1/ε∞, with ε∞ = 5.63 from r²SCAN's linear response for S1, since this one's own ε∞ wasn't calculated. Adding the shift gives 1.38 eV.
The density of states per eV and atom, smeared by 0.1 eV, against the energy in eV from the valence top. An orbital's share counts only what lies in the atoms' spheres. Energies with no states are left out. Columns: total, Cu d, Sr d, I p, I d, Au d, Hg s, Hg p, Hg d.
-7.6: 0.01 0.00 0.00 0.00 0.00 0.00 0.00 0.00 0.00
-7.4: 0.24 0.00 0.00 0.02 0.00 0.00 0.00 0.00 0.18
-7.2: 1.12 0.00 0.00 0.06 0.00 0.00 0.00 0.00 0.88
-7.0: 2.15 0.00 0.00 0.07 0.00 0.00 0.00 0.00 1.75
-6.8: 2.93 0.00 0.00 0.05 0.00 0.00 0.00 0.00 2.47
-6.6: 1.38 0.00 0.00 0.02 0.00 0.00 0.00 0.00 1.19
-6.4: 0.07 0.00 0.00 0.00 0.00 0.00 0.00 0.00 0.06
-6.2: 0.08 0.00 0.00 0.02 0.00 0.03 0.00 0.00 0.01
-6.0: 0.17 0.00 0.00 0.03 0.00 0.07 0.00 0.00 0.01
-5.8: 0.16 0.00 0.00 0.03 0.00 0.06 0.00 0.00 0.00
-5.6: 0.42 0.00 0.00 0.09 0.00 0.16 0.01 0.00 0.01
-5.4: 0.47 0.00 0.00 0.10 0.00 0.13 0.03 0.00 0.01
-5.2: 0.66 0.00 0.00 0.16 0.00 0.07 0.09 0.00 0.03
-5.0: 0.53 0.00 0.00 0.13 0.00 0.06 0.07 0.00 0.02
-4.8: 0.42 0.00 0.00 0.09 0.00 0.09 0.05 0.00 0.01
-4.6: 0.58 0.00 0.00 0.08 0.00 0.28 0.03 0.00 0.01
-4.4: 0.61 0.00 0.00 0.10 0.00 0.27 0.01 0.00 0.01
-4.2: 0.34 0.00 0.00 0.04 0.00 0.18 0.00 0.00 0.00
-4.0: 0.67 0.00 0.00 0.13 0.00 0.27 0.00 0.00 0.01
-3.8: 0.52 0.00 0.00 0.11 0.00 0.20 0.00 0.00 0.00
-3.6: 0.71 0.00 0.00 0.17 0.00 0.23 0.00 0.01 0.01
-3.4: 0.80 0.01 0.00 0.24 0.00 0.17 0.00 0.01 0.01
-3.2: 1.09 0.04 0.00 0.37 0.00 0.15 0.00 0.02 0.01
-3.0: 1.31 0.07 0.00 0.42 0.00 0.22 0.00 0.02 0.02
-2.8: 1.29 0.08 0.00 0.39 0.00 0.28 0.00 0.02 0.02
-2.6: 1.46 0.09 0.00 0.45 0.00 0.33 0.00 0.02 0.03
-2.4: 1.43 0.08 0.00 0.47 0.00 0.28 0.00 0.03 0.03
-2.2: 1.41 0.08 0.00 0.53 0.00 0.19 0.00 0.03 0.03
-2.0: 1.55 0.10 0.01 0.63 0.00 0.14 0.00 0.03 0.04
-1.8: 1.49 0.10 0.01 0.64 0.00 0.10 0.00 0.02 0.04
-1.6: 1.35 0.07 0.01 0.61 0.00 0.08 0.00 0.02 0.04
-1.4: 1.27 0.06 0.00 0.59 0.00 0.08 0.00 0.02 0.04
-1.2: 1.10 0.11 0.00 0.48 0.00 0.09 0.00 0.01 0.03
-1.0: 1.32 0.26 0.00 0.52 0.00 0.09 0.00 0.01 0.02
-0.8: 1.23 0.44 0.00 0.38 0.00 0.07 0.00 0.00 0.01
-0.6: 0.51 0.14 0.00 0.16 0.00 0.06 0.00 0.00 0.00
-0.4: 0.60 0.28 0.00 0.14 0.00 0.03 0.00 0.00 0.00
-0.2: 0.72 0.29 0.00 0.19 0.00 0.05 0.00 0.00 0.00
0.0: 0.29 0.11 0.00 0.08 0.00 0.02 0.00 0.00 0.00
0.2: 0.02 0.01 0.00 0.01 0.00 0.00 0.00 0.00 0.00
0.4: 0.16 0.00 0.00 0.07 0.00 0.04 0.00 0.00 0.00
0.6: 0.10 0.00 0.00 0.04 0.00 0.02 0.00 0.00 0.00
1.0: 0.01 0.00 0.00 0.00 0.00 0.00 0.00 0.00 0.00
1.2: 0.03 0.00 0.00 0.01 0.00 0.00 0.01 0.00 0.00
1.4: 0.08 0.00 0.00 0.02 0.00 0.00 0.02 0.00 0.00
1.6: 0.16 0.00 0.00 0.05 0.00 0.00 0.04 0.00 0.00
1.8: 0.46 0.00 0.00 0.14 0.01 0.00 0.11 0.00 0.00
2.0: 0.50 0.00 0.00 0.16 0.01 0.00 0.12 0.00 0.00
2.2: 0.30 0.00 0.00 0.10 0.01 0.00 0.07 0.00 0.00
2.4: 0.10 0.00 0.00 0.02 0.00 0.01 0.01 0.00 0.00
2.6: 0.22 0.00 0.00 0.05 0.01 0.02 0.00 0.00 0.00
2.8: 0.14 0.00 0.00 0.03 0.00 0.01 0.00 0.00 0.00
3.0: 0.12 0.00 0.00 0.02 0.00 0.01 0.00 0.00 0.00
3.2: 0.13 0.00 0.00 0.02 0.01 0.01 0.00 0.00 0.00
3.4: 0.26 0.00 0.01 0.04 0.01 0.01 0.00 0.00 0.00
3.6: 0.22 0.00 0.02 0.02 0.01 0.00 0.00 0.00 0.00
3.8: 0.20 0.00 0.01 0.01 0.01 0.00 0.00 0.00 0.00
4.0: 0.23 0.00 0.02 0.01 0.01 0.00 0.00 0.01 0.00
4.2: 0.51 0.00 0.06 0.03 0.02 0.00 0.00 0.03 0.00
4.4: 0.60 0.01 0.07 0.04 0.03 0.00 0.00 0.03 0.00
4.6: 0.71 0.01 0.08 0.05 0.04 0.00 0.00 0.04 0.00
4.8: 0.84 0.01 0.08 0.06 0.05 0.00 0.00 0.06 0.01
5.0: 0.85 0.01 0.08 0.07 0.05 0.00 0.00 0.07 0.01
5.2: 0.85 0.01 0.09 0.06 0.05 0.00 0.00 0.07 0.01
5.4: 0.87 0.00 0.08 0.07 0.05 0.00 0.00 0.08 0.01
5.6: 0.93 0.00 0.13 0.07 0.06 0.00 0.00 0.08 0.01
5.8: 0.80 0.00 0.12 0.06 0.05 0.00 0.00 0.06 0.00
6.0: 0.64 0.00 0.08 0.05 0.05 0.00 0.00 0.06 0.00
6.2: 0.63 0.00 0.04 0.04 0.05 0.00 0.00 0.07 0.00

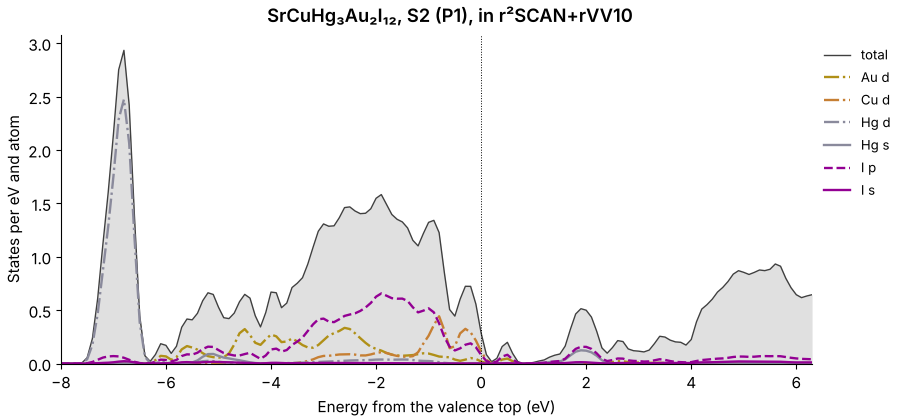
Density of states of S2, smeared by 0.1 eV. The gap on the k-mesh is 0.45 eV. The valence top has most weight on Cu d, and the conduction bottom on I p. No bands along a path were calculated for this cell of 38 atoms.

S223, an ordered state, has 38 atoms in the cell that was calculated.
Relaxed:
P1; a 4.416, b 15.969, c 21.529, α 104.6, β 95.2, γ 93.2
Sr 0.034 0.452 0.683
Sr 0.433 0.245 0.488
Cu 0.170 0.993 0.832
Cu 0.812 0.244 0.997
Hg 0.574 0.818 0.481
Hg 0.857 0.868 0.175
Hg 0.049 0.581 0.318
Hg 0.705 0.793 0.991
Hg 0.645 0.515 0.855
Hg 0.447 0.379 0.144
Au 0.328 0.917 0.655
Au 0.637 0.230 0.318
Au 0.460 0.148 0.894
Au 0.099 0.105 0.322
I 0.576 0.992 0.572
I 0.903 0.077 0.426
I 0.785 0.963 0.083
I 0.734 0.004 0.902
I 0.053 0.263 0.894
I 0.776 0.697 0.082
I 0.546 0.353 0.760
I 0.638 0.609 0.229
I 0.976 0.242 0.601
I 0.991 0.812 0.395
I 0.321 0.073 0.742
I 0.388 0.876 0.259
I 0.488 0.462 0.572
I 0.447 0.573 0.415
I 0.792 0.418 0.055
I 0.183 0.537 0.939
I 0.173 0.783 0.907
I 0.357 0.191 0.053
I 0.075 0.846 0.741
I 0.332 0.120 0.218
I 0.348 0.753 0.578
I 0.912 0.348 0.415
I 0.600 0.613 0.761
I 0.096 0.369 0.238
Sr has 7 I at 3.26–3.56 Å; Cu has 4 I at 2.55–2.86 Å; Hg has 2 to 4 I at 2.64–3.12 Å; Au has 2 or 4 I at 2.59–3.17 Å.
By those neighbours, the Sr polyhedra share edges and faces with one another and form chains; the Cu polyhedra share corners with one another and form chains; the Hg polyhedra share corners and edges with one another and form isolated groups and chains; the Au polyhedra share corners with one another and form isolated groups and chains. All the bonds between cations and anions together form isolated groups and chains.
Volume 38.38 Å³/atom. Energy +7.5 meV/atom above DFT's lowest, where the learned potential had +10.0 above its own lowest of these.
On the final k-mesh, 5×2×1, the largest force is 0.045 eV/Å.
The gap is 0.06 eV, and the smallest direct one 0.21 eV.
The valence top lies at k = (0.000, 0.000, 0.000) in the calculated cell's axes, and is 43% I p, 34% Cu d and 19% Au d. Its inverse masses along x, y and z are 0.51, 0.44 and 0.03 per electron mass.
The conduction bottom lies at k = (0.400, 0.000, 0.000) in the calculated cell's axes, and is 56% I p, 35% Au d and 5% Cu d. Its inverse masses along x, y and z are 0.10, 0.05 and -0.26 per electron mass.
The relaxation and the bands in r²SCAN+rVV10 took 193.13 CPU core-hours.

S30, an ordered state of polymorph S35, has 38 atoms in the cell that was calculated.
Relaxed:
P1; a 4.403, b 16.341, c 21.143, α 105.2, β 93.4, γ 93.7
Sr 0.460 0.433 0.676
Sr 0.868 0.229 0.480
Cu 0.514 0.967 0.812
Cu 0.837 0.837 0.476
Hg 0.052 0.166 0.936
Hg 0.333 0.863 0.169
Hg 0.327 0.631 0.362
Hg 0.033 0.776 0.986
Hg 0.537 0.356 0.108
Hg 0.016 0.503 0.851
Au 0.677 0.903 0.644
Au 0.077 0.212 0.308
Au 0.531 0.090 0.312
Au 0.174 0.505 0.236
I 0.906 0.983 0.560
I 0.338 0.063 0.418
I 0.222 0.945 0.071
I 0.044 0.988 0.885
I 0.577 0.246 0.892
I 0.130 0.693 0.083
I 0.975 0.340 0.758
I 0.541 0.633 0.231
I 0.396 0.227 0.595
I 0.304 0.810 0.404
I 0.571 0.053 0.727
I 0.835 0.878 0.257
I 0.928 0.439 0.564
I 0.833 0.562 0.417
I 0.037 0.431 0.058
I 0.548 0.527 0.937
I 0.533 0.766 0.899
I 0.264 0.187 0.069
I 0.458 0.821 0.728
I 0.759 0.111 0.206
I 0.783 0.753 0.563
I 0.362 0.328 0.404
I 0.005 0.594 0.754
I 0.808 0.375 0.237
Sr has 7 I at 3.25–3.54 Å; Cu has 4 I at 2.56–2.67 Å; Hg has 4 I at 2.75–2.99 Å; Au has 2 or 4 I at 2.58–2.69 Å.
By those neighbours, the Sr polyhedra share edges and faces with one another and form chains; the Cu polyhedra share corners with one another and form chains; the Hg polyhedra share corners and edges with one another and form chains; the Au polyhedra share corners with one another and form isolated groups. All the bonds between cations and anions together form chains and sheets.
Volume 38.43 Å³/atom. Energy +4.3 meV/atom above DFT's lowest, where the learned potential had +3.5 above its own lowest of these.
On the final k-mesh, 5×2×1, the largest force is 0.044 eV/Å.
The gap is 0.50 eV, and the smallest direct one 0.54 eV.
The valence top lies at k = (0.000, 0.000, 0.000) in the calculated cell's axes, and is 66% Cu d and 30% I p. Its inverse masses along x, y and z are 0.88, -0.01 and -0.13 per electron mass.
The conduction bottom lies at k = (0.400, 0.500, 0.000) in the calculated cell's axes, and is 56% I p, 31% Au d and 9% Cu d. Its inverse masses along x, y and z are 0.06, -0.02 and 0.05 per electron mass.
The relaxation and the bands in r²SCAN+rVV10 took 177.73 CPU core-hours.
In our DFT code, on that code's own k-mesh, r²SCAN without rVV10 gives a gap of 0.51 eV and the hybrid with 17.7% exact exchange 1.59 eV. That share is 1/ε∞, with ε∞ = 5.63 from r²SCAN's linear response for S1, since this one's own ε∞ wasn't calculated. Adding the shift gives 1.59 eV.

S34, an ordered state, has 38 atoms in the cell that was calculated.
Its relaxation, from the learned potential's structure, with the volume in Å³/atom, the pressure in GPa, the largest force in eV/Å and the energy in meV/atom above the last step's:
37.676 +0.98 0.376 +5.54
38.434 +0.72 0.379 +4.40
38.711 +0.28 0.122 +0.55
39.275 -0.17 0.052 +0.48
39.034 -0.09 0.021 +0.09
38.622 +0.12 0.045 +0.08
38.769 +0.07 0.025 +0.01
38.830 +0.02 0.072 +0.02
38.898 -0.01 0.019 0.00
Relaxed:
P1; a 4.417, b 16.479, c 21.001, α 104.0, β 93.6, γ 92.2
Sr 0.292 0.558 0.326
Sr 0.862 0.759 0.518
Cu 0.385 0.008 0.177
Cu 0.927 0.140 0.513
Hg 0.753 0.809 0.055
Hg 0.376 0.201 0.842
Hg 0.539 0.337 0.625
Hg 0.761 0.151 0.022
Hg 0.262 0.631 0.890
Hg 0.788 0.489 0.152
Au 0.658 0.074 0.346
Au 0.612 0.785 0.694
Au 0.143 0.904 0.687
Au 0.255 0.510 0.765
I 0.904 0.996 0.433
I 0.364 0.924 0.580
I 0.369 0.056 0.930
I 0.864 0.988 0.105
I 0.233 0.741 0.111
I 0.762 0.297 0.935
I 0.776 0.648 0.242
I 0.559 0.379 0.766
I 0.334 0.761 0.403
I 0.450 0.164 0.585
I 0.451 0.927 0.267
I 0.953 0.135 0.747
I 0.825 0.552 0.439
I 0.027 0.419 0.582
I 0.763 0.565 0.947
I 0.250 0.465 0.066
I 0.194 0.232 0.111
I 0.453 0.805 0.932
I 0.423 0.152 0.259
I 0.884 0.895 0.794
I 0.863 0.223 0.425
I 0.383 0.665 0.597
I 0.750 0.400 0.251
I 0.970 0.643 0.764
Sr has 7 I at 3.25–3.60 Å; Cu has 4 I at 2.56–2.67 Å; Hg has 2 or 4 I at 2.65–2.95 Å; Au has 2 or 4 I at 2.58–2.69 Å.
By those neighbours, the Sr polyhedra share edges and faces with one another and form chains; the Cu polyhedra share corners with one another and form chains; the Hg polyhedra share corners with one another and form isolated groups and chains; the Au polyhedra share corners with one another and form isolated groups. All the bonds between cations and anions together form isolated groups, chains and sheets.

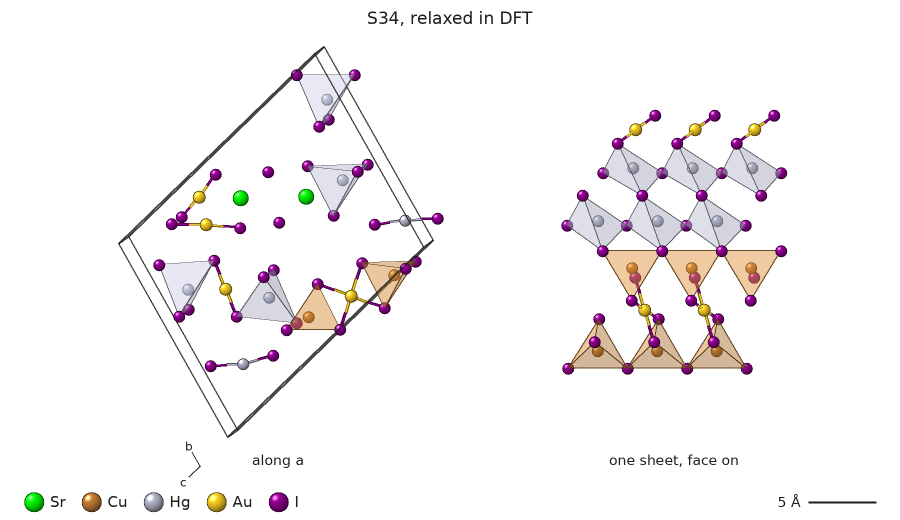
S34, relaxed in DFT, seen along a (left) and as one sheet, face on (right), with its conventional cell outlined. Polyhedra are drawn round Cu and Hg where four to nine neighbours enclose it, and the bonds of Sr are left out.

Volume 38.90 Å³/atom. Energy +3.3 meV/atom above DFT's lowest, where the learned potential had +3.6 above its own lowest of these.
On the final k-mesh, 5×2×1, the largest force is 0.040 eV/Å.
The gap is 0.51 eV, and the smallest direct one 0.54 eV.
The valence top lies at k = (0.000, 0.000, 0.000) in the calculated cell's axes, and is 68% Cu d and 30% I p. Its inverse masses along x, y and z are 1.33, 0.00 and 0.00 per electron mass.
The conduction bottom lies at k = (0.400, 0.500, 0.000) in the calculated cell's axes, and is 57% I p, 31% Au d and 8% Cu d. Its inverse masses along x, y and z are 0.06, 0.11 and 0.07 per electron mass.
The relaxation and the bands in r²SCAN+rVV10 took 8898 s on 60 CPU cores (AMD EPYC).
In our DFT code, on that code's own k-mesh, r²SCAN without rVV10 gives a gap of 0.53 eV and the hybrid with 17.7% exact exchange 1.64 eV. That share is 1/ε∞, with ε∞ = 5.63 from r²SCAN's linear response for S1, since this one's own ε∞ wasn't calculated. Adding the shift gives 1.62 eV.
The density of states per eV and atom, smeared by 0.1 eV, against the energy in eV from the valence top. An orbital's share counts only what lies in the atoms' spheres. Energies with no states are left out. Columns: total, Cu d, Sr d, I p, I d, Au d, Hg s, Hg p, Hg d.
-7.8: 0.03 0.00 0.00 0.00 0.00 0.00 0.00 0.00 0.02
-7.6: 0.46 0.00 0.00 0.03 0.00 0.00 0.00 0.00 0.34
-7.4: 1.03 0.00 0.00 0.05 0.00 0.00 0.00 0.00 0.81
-7.2: 2.47 0.00 0.00 0.06 0.00 0.01 0.00 0.00 2.04
-7.0: 2.38 0.00 0.00 0.04 0.00 0.00 0.00 0.00 2.01
-6.8: 1.45 0.00 0.00 0.01 0.00 0.00 0.00 0.00 1.26
-6.6: 0.09 0.00 0.00 0.00 0.00 0.00 0.00 0.00 0.08
-6.0: 0.05 0.00 0.00 0.01 0.00 0.02 0.00 0.00 0.00
-5.8: 0.50 0.00 0.00 0.11 0.00 0.18 0.01 0.00 0.01
-5.6: 0.82 0.00 0.00 0.18 0.00 0.24 0.03 0.00 0.02
-5.4: 0.66 0.00 0.00 0.14 0.00 0.17 0.06 0.00 0.02
-5.2: 0.40 0.00 0.00 0.09 0.00 0.03 0.06 0.00 0.01
-5.0: 0.26 0.00 0.00 0.06 0.00 0.01 0.04 0.00 0.01
-4.8: 0.35 0.00 0.00 0.07 0.00 0.03 0.06 0.00 0.03
-4.6: 0.68 0.00 0.00 0.09 0.00 0.33 0.03 0.00 0.01
-4.4: 0.61 0.00 0.00 0.08 0.00 0.33 0.00 0.00 0.00
-4.2: 0.48 0.00 0.00 0.08 0.00 0.22 0.00 0.00 0.00
-4.0: 0.77 0.00 0.00 0.14 0.00 0.34 0.00 0.00 0.01
-3.8: 0.66 0.01 0.00 0.15 0.00 0.23 0.00 0.01 0.01
-3.6: 1.05 0.02 0.00 0.30 0.00 0.25 0.00 0.01 0.01
-3.4: 1.16 0.02 0.00 0.38 0.00 0.20 0.00 0.02 0.01
-3.2: 1.24 0.03 0.00 0.39 0.00 0.25 0.00 0.03 0.02
-3.0: 1.34 0.04 0.00 0.40 0.00 0.34 0.00 0.02 0.02
-2.8: 1.34 0.06 0.00 0.44 0.00 0.27 0.00 0.02 0.02
-2.6: 1.49 0.12 0.00 0.52 0.00 0.24 0.00 0.02 0.02
-2.4: 1.29 0.09 0.00 0.49 0.00 0.16 0.00 0.02 0.02
-2.2: 1.26 0.05 0.01 0.53 0.00 0.10 0.00 0.02 0.03
-2.0: 1.28 0.06 0.01 0.55 0.00 0.10 0.00 0.02 0.03
-1.8: 1.49 0.08 0.01 0.67 0.00 0.09 0.00 0.02 0.03
-1.6: 1.69 0.09 0.01 0.79 0.00 0.08 0.00 0.01 0.04
-1.4: 1.52 0.09 0.01 0.72 0.00 0.08 0.00 0.01 0.04
-1.2: 1.23 0.23 0.00 0.49 0.00 0.09 0.00 0.01 0.03
-1.0: 0.78 0.27 0.00 0.22 0.00 0.08 0.00 0.00 0.01
-0.8: 0.63 0.31 0.00 0.14 0.00 0.05 0.00 0.00 0.00
-0.6: 0.43 0.23 0.00 0.09 0.00 0.01 0.00 0.00 0.00
-0.4: 0.52 0.29 0.00 0.11 0.00 0.00 0.00 0.00 0.00
-0.2: 0.44 0.23 0.00 0.10 0.00 0.00 0.00 0.00 0.00
0.0: 0.15 0.08 0.00 0.04 0.00 0.00 0.00 0.00 0.00
0.2: 0.01 0.00 0.00 0.00 0.00 0.00 0.00 0.00 0.00
0.4: 0.09 0.01 0.00 0.04 0.00 0.02 0.00 0.00 0.00
0.6: 0.17 0.01 0.00 0.07 0.00 0.04 0.00 0.00 0.00
0.8: 0.01 0.00 0.00 0.00 0.00 0.00 0.00 0.00 0.00
1.0: 0.04 0.00 0.00 0.01 0.00 0.00 0.01 0.00 0.00
1.2: 0.04 0.00 0.00 0.01 0.00 0.00 0.01 0.00 0.00
1.4: 0.27 0.00 0.00 0.08 0.01 0.01 0.06 0.00 0.00
1.6: 0.44 0.00 0.00 0.13 0.01 0.00 0.10 0.00 0.01
1.8: 0.53 0.00 0.00 0.16 0.01 0.00 0.12 0.00 0.01
2.0: 0.23 0.00 0.00 0.07 0.00 0.00 0.05 0.00 0.01
2.2: 0.05 0.00 0.00 0.01 0.00 0.00 0.01 0.00 0.00
2.4: 0.10 0.00 0.00 0.02 0.00 0.01 0.00 0.00 0.00
2.6: 0.24 0.00 0.01 0.05 0.01 0.02 0.00 0.00 0.00
2.8: 0.22 0.00 0.00 0.04 0.01 0.02 0.00 0.00 0.00
3.0: 0.17 0.00 0.01 0.03 0.01 0.01 0.00 0.00 0.00
3.2: 0.30 0.00 0.01 0.05 0.01 0.01 0.00 0.00 0.00
3.4: 0.21 0.00 0.02 0.02 0.01 0.00 0.00 0.00 0.00
3.6: 0.31 0.00 0.02 0.02 0.01 0.00 0.00 0.01 0.00
3.8: 0.33 0.00 0.03 0.02 0.01 0.00 0.00 0.02 0.00
4.0: 0.52 0.00 0.04 0.03 0.03 0.00 0.00 0.05 0.00
4.2: 0.54 0.00 0.05 0.03 0.03 0.00 0.00 0.05 0.00
4.4: 0.60 0.00 0.04 0.04 0.03 0.00 0.00 0.05 0.00
4.6: 0.69 0.00 0.05 0.05 0.04 0.00 0.00 0.07 0.00
4.8: 0.79 0.00 0.06 0.06 0.05 0.00 0.00 0.08 0.00
5.0: 0.93 0.00 0.11 0.07 0.05 0.00 0.00 0.08 0.00
5.2: 0.82 0.00 0.11 0.06 0.05 0.00 0.00 0.07 0.00
5.4: 0.82 0.00 0.15 0.06 0.05 0.00 0.00 0.06 0.00
5.6: 0.83 0.00 0.16 0.05 0.05 0.00 0.00 0.05 0.00
5.8: 0.81 0.00 0.11 0.05 0.06 0.00 0.00 0.06 0.00
6.0: 0.67 0.00 0.06 0.04 0.05 0.00 0.00 0.06 0.00
6.2: 0.70 0.00 0.04 0.04 0.06 0.00 0.00 0.05 0.00

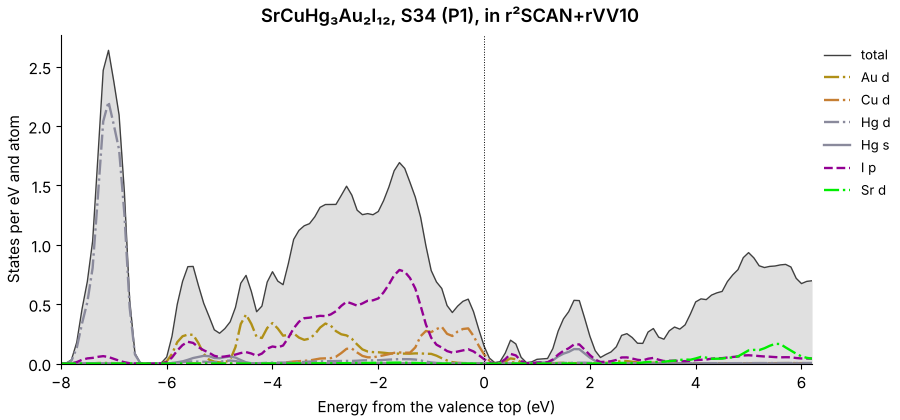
Density of states of S34, smeared by 0.1 eV. The gap on the k-mesh is 0.51 eV. The valence top has most weight on Cu d, and the conduction bottom on I p. No bands along a path were calculated for this cell of 38 atoms.

S349, an ordered state, has 38 atoms in the cell that was calculated.
Relaxed:
P1; a 4.444, b 13.219, c 24.600, α 89.1, β 89.4, γ 88.7
Sr 0.855 0.815 0.614
Sr 0.335 0.181 0.680
Cu 0.351 0.686 0.504
Cu 0.997 0.445 0.104
Hg 0.389 0.628 0.015
Hg 0.143 0.000 0.155
Hg 0.563 0.782 0.807
Hg 0.652 0.045 0.990
Hg 0.845 0.341 0.795
Hg 0.808 0.232 0.496
Au 0.546 0.722 0.404
Au 0.888 0.712 0.303
Au 0.055 0.253 0.336
Au 0.781 0.402 0.282
I 0.358 0.627 0.606
I 0.172 0.850 0.355
I 0.036 0.648 0.104
I 0.224 0.898 0.868
I 0.793 0.634 0.935
I 0.532 0.871 0.201
I 0.348 0.920 0.696
I 0.589 0.590 0.246
I 0.359 0.879 0.516
I 0.872 0.593 0.462
I 0.902 0.658 0.749
I 0.325 0.897 0.031
I 0.847 0.092 0.594
I 0.401 0.403 0.369
I 0.782 0.141 0.112
I 0.331 0.418 0.852
I 0.018 0.176 0.943
I 0.506 0.393 0.055
I 0.834 0.377 0.680
I 0.710 0.125 0.287
I 0.376 0.356 0.536
I 0.157 0.122 0.427
I 0.820 0.129 0.780
I 0.131 0.364 0.196
Sr has 7 or 8 I at 3.30–3.89 Å; Cu has 4 I at 2.56–2.79 Å; Hg has 2 or 4 I at 2.61–3.22 Å (uncounted ones from 3.27); Au has 2 or 3 I at 2.57–2.85 Å.
By those neighbours, the Sr polyhedra share edges and faces with one another and form chains; the Cu polyhedra share corners with one another and form chains; the Hg polyhedra share corners with one another and form isolated groups and chains; the Au polyhedra share corners with one another and form isolated groups. All the bonds between cations and anions together form isolated groups and sheets.
Volume 38.01 Å³/atom. Energy +4.8 meV/atom above DFT's lowest, where the learned potential had +12.4 above its own lowest of these.
On the final k-mesh, 5×2×1, the largest force is 0.068 eV/Å.
The gap is 0.07 eV, and the smallest direct one 0.15 eV.
The valence top lies at k = (0.000, 0.500, 0.000) in the calculated cell's axes in the up spin, and is 47% Cu d, 32% I p and 17% Au d. Its inverse masses along x, y and z are 0.55, 0.27 and 0.05 per electron mass.
The conduction bottom lies at k = (0.400, 0.500, 0.000) in the calculated cell's axes in the up spin, and is 46% I p, 40% Au d and 9% Cu d. Its inverse masses along x, y and z are 0.13, 0.09 and 0.03 per electron mass.
The net moment's size is 0.00 μB for the 38 atoms.
The relaxation and the bands in r²SCAN+rVV10 took 150.75 CPU core-hours.

S4, an ordered state, has 38 atoms in the cell that was calculated.
Its relaxation, from the learned potential's structure, with the volume in Å³/atom, the pressure in GPa, the largest force in eV/Å and the energy in meV/atom above the last step's:
37.517 +1.02 0.391 +6.00
38.273 +0.77 0.385 +4.79
38.682 +0.18 0.144 +0.67
38.711 +0.03 0.103 +0.49
38.927 -0.08 0.030 +0.05
38.760 +0.01 0.034 0.00
Relaxed:
P1; a 4.408, b 16.617, c 20.791, α 103.5, β 93.1, γ 94.1
Sr 0.025 0.433 0.672
Sr 0.431 0.228 0.481
Cu 0.862 0.988 0.831
Cu 0.348 0.851 0.490
Hg 0.519 0.186 0.946
Hg 0.808 0.853 0.166
Hg 0.726 0.652 0.377
Hg 0.742 0.782 0.975
Hg 0.036 0.367 0.111
Hg 0.551 0.502 0.846
Au 0.600 0.920 0.659
Au 0.667 0.205 0.304
Au 0.122 0.087 0.313
Au 0.041 0.485 0.236
I 0.366 0.995 0.569
I 0.902 0.065 0.421
I 0.824 0.943 0.067
I 0.384 0.010 0.904
I 0.047 0.255 0.889
I 0.692 0.692 0.072
I 0.527 0.343 0.758
I 0.757 0.616 0.237
I 0.958 0.229 0.598
I 0.821 0.826 0.417
I 0.812 0.067 0.739
I 0.330 0.861 0.254
I 0.495 0.435 0.557
I 0.230 0.575 0.425
I 0.545 0.431 0.052
I 0.086 0.532 0.933
I 0.207 0.763 0.887
I 0.829 0.195 0.070
I 0.827 0.845 0.749
I 0.370 0.099 0.205
I 0.392 0.771 0.581
I 0.924 0.322 0.401
I 0.583 0.589 0.744
I 0.329 0.356 0.239
Sr has 7 I at 3.25–3.57 Å; Cu has 4 I at 2.56–2.66 Å; Hg has 4 I at 2.78–2.94 Å; Au has 2 or 4 I at 2.58–2.69 Å.
By those neighbours, the Sr polyhedra share edges and faces with one another and form chains; the Cu polyhedra share corners with one another and form chains; the Hg polyhedra share corners and edges with one another and form chains; the Au polyhedra share corners with one another and form isolated groups. All the bonds between cations and anions together form chains and sheets.

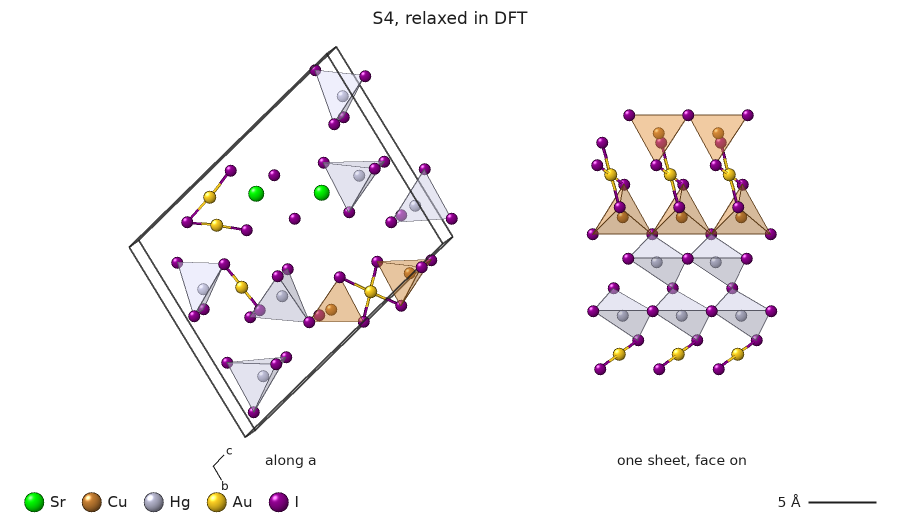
S4, relaxed in DFT, seen along a (left) and as one sheet, face on (right), with its conventional cell outlined. Polyhedra are drawn round Cu and Hg, and the bonds of Sr are left out.

Volume 38.76 Å³/atom. Energy +3.6 meV/atom above DFT's lowest, where the learned potential had +2.6 above its own lowest of these.
On the final k-mesh, 5×2×1, the largest force is 0.040 eV/Å.
The gap is 0.45 eV, and the smallest direct one 0.48 eV.
The valence top lies at k = (0.000, 0.000, 0.000) in the calculated cell's axes, and is 67% Cu d and 30% I p. Its inverse masses along x, y and z are 1.57, 0.00 and 0.01 per electron mass.
The conduction bottom lies at k = (0.400, 0.500, 0.000) in the calculated cell's axes, and is 56% I p, 31% Au d and 9% Cu d. Its inverse masses along x, y and z are 0.08, 0.14 and 0.05 per electron mass.
The relaxation and the bands in r²SCAN+rVV10 took 2999 s on 60 CPU cores (Intel(R) Xeon(R) Processor).
In our DFT code, on that code's own k-mesh, r²SCAN without rVV10 gives a gap of 0.47 eV and the hybrid with 17.7% exact exchange 1.56 eV. That share is 1/ε∞, with ε∞ = 5.63 from r²SCAN's linear response for S1, since this one's own ε∞ wasn't calculated. Adding the shift gives 1.54 eV.
The density of states per eV and atom, smeared by 0.1 eV, against the energy in eV from the valence top. An orbital's share counts only what lies in the atoms' spheres. Energies with no states are left out. Columns: total, Cu d, Sr d, I p, I d, Au d, Hg s, Hg p, Hg d.
-7.8: 0.01 0.00 0.00 0.00 0.00 0.00 0.00 0.00 0.01
-7.6: 0.20 0.00 0.00 0.01 0.00 0.00 0.00 0.00 0.16
-7.4: 1.27 0.00 0.00 0.05 0.00 0.00 0.00 0.00 1.01
-7.2: 2.52 0.00 0.00 0.08 0.00 0.01 0.00 0.00 2.06
-7.0: 2.83 0.00 0.00 0.05 0.00 0.00 0.00 0.00 2.38
-6.8: 1.01 0.00 0.00 0.01 0.00 0.00 0.00 0.00 0.87
-6.6: 0.05 0.00 0.00 0.00 0.00 0.00 0.00 0.00 0.04
-6.0: 0.11 0.00 0.00 0.03 0.00 0.04 0.00 0.00 0.00
-5.8: 0.59 0.00 0.00 0.13 0.00 0.20 0.02 0.00 0.01
-5.6: 0.85 0.00 0.00 0.19 0.01 0.24 0.04 0.00 0.02
-5.4: 0.58 0.00 0.00 0.12 0.00 0.13 0.06 0.00 0.02
-5.2: 0.54 0.00 0.00 0.12 0.00 0.04 0.09 0.00 0.02
-5.0: 0.40 0.00 0.00 0.09 0.00 0.02 0.07 0.00 0.02
-4.8: 0.18 0.00 0.00 0.03 0.00 0.06 0.02 0.00 0.00
-4.6: 0.61 0.00 0.00 0.07 0.00 0.38 0.00 0.00 0.00
-4.4: 0.52 0.00 0.00 0.07 0.00 0.28 0.00 0.00 0.00
-4.2: 0.53 0.00 0.00 0.09 0.00 0.23 0.00 0.00 0.00
-4.0: 0.78 0.00 0.00 0.14 0.00 0.35 0.00 0.00 0.01
-3.8: 0.68 0.01 0.00 0.16 0.00 0.23 0.00 0.01 0.01
-3.6: 1.04 0.02 0.00 0.30 0.00 0.24 0.00 0.01 0.01
-3.4: 1.13 0.02 0.00 0.37 0.00 0.19 0.00 0.02 0.02
-3.2: 1.18 0.03 0.00 0.36 0.00 0.26 0.00 0.02 0.02
-3.0: 1.34 0.04 0.00 0.39 0.00 0.35 0.00 0.02 0.02
-2.8: 1.39 0.07 0.00 0.46 0.00 0.27 0.00 0.02 0.03
-2.6: 1.50 0.13 0.00 0.53 0.00 0.22 0.00 0.02 0.03
-2.4: 1.35 0.08 0.00 0.52 0.00 0.15 0.00 0.03 0.03
-2.2: 1.36 0.06 0.01 0.57 0.00 0.10 0.00 0.02 0.03
-2.0: 1.38 0.06 0.01 0.61 0.00 0.09 0.00 0.02 0.03
-1.8: 1.51 0.08 0.01 0.69 0.00 0.08 0.00 0.02 0.04
-1.6: 1.59 0.09 0.01 0.74 0.00 0.08 0.00 0.01 0.04
-1.4: 1.38 0.11 0.01 0.63 0.00 0.08 0.00 0.01 0.03
-1.2: 1.18 0.26 0.00 0.44 0.00 0.09 0.00 0.01 0.02
-1.0: 0.79 0.27 0.00 0.23 0.00 0.08 0.00 0.00 0.01
-0.8: 0.61 0.29 0.00 0.14 0.00 0.04 0.00 0.00 0.00
-0.6: 0.45 0.25 0.00 0.10 0.00 0.01 0.00 0.00 0.00
-0.4: 0.53 0.29 0.00 0.11 0.00 0.00 0.00 0.00 0.00
-0.2: 0.38 0.20 0.00 0.09 0.00 0.00 0.00 0.00 0.00
0.0: 0.12 0.06 0.00 0.03 0.00 0.00 0.00 0.00 0.00
0.2: 0.01 0.00 0.00 0.00 0.00 0.00 0.00 0.00 0.00
0.4: 0.15 0.01 0.00 0.06 0.00 0.03 0.00 0.00 0.00
0.6: 0.10 0.01 0.00 0.04 0.00 0.02 0.00 0.00 0.00
0.8: 0.01 0.00 0.00 0.00 0.00 0.00 0.00 0.00 0.00
1.0: 0.04 0.00 0.00 0.01 0.00 0.00 0.01 0.00 0.00
1.2: 0.08 0.00 0.00 0.02 0.00 0.00 0.02 0.00 0.00
1.4: 0.30 0.00 0.00 0.09 0.01 0.01 0.07 0.00 0.00
1.6: 0.49 0.00 0.00 0.15 0.01 0.00 0.12 0.00 0.00
1.8: 0.49 0.00 0.00 0.15 0.01 0.00 0.12 0.00 0.00
2.0: 0.17 0.00 0.00 0.05 0.00 0.00 0.04 0.00 0.00
2.2: 0.02 0.00 0.00 0.01 0.00 0.00 0.00 0.00 0.00
2.4: 0.15 0.00 0.00 0.03 0.01 0.01 0.00 0.00 0.00
2.6: 0.25 0.00 0.01 0.05 0.01 0.02 0.00 0.00 0.00
2.8: 0.18 0.00 0.00 0.03 0.01 0.01 0.00 0.00 0.00
3.0: 0.20 0.00 0.01 0.03 0.01 0.01 0.00 0.00 0.00
3.2: 0.28 0.00 0.01 0.04 0.01 0.01 0.00 0.00 0.00
3.4: 0.24 0.00 0.02 0.02 0.01 0.00 0.00 0.01 0.00
3.6: 0.26 0.00 0.02 0.02 0.01 0.00 0.00 0.01 0.00
3.8: 0.26 0.00 0.03 0.02 0.01 0.00 0.00 0.01 0.00
4.0: 0.46 0.00 0.05 0.03 0.02 0.00 0.00 0.03 0.00
4.2: 0.54 0.00 0.04 0.04 0.03 0.00 0.00 0.04 0.00
4.4: 0.61 0.00 0.04 0.05 0.03 0.00 0.00 0.05 0.01
4.6: 0.70 0.00 0.05 0.05 0.04 0.00 0.00 0.05 0.01
4.8: 0.78 0.00 0.06 0.06 0.05 0.00 0.00 0.06 0.01
5.0: 0.90 0.00 0.11 0.07 0.05 0.00 0.00 0.07 0.01
5.2: 0.89 0.00 0.12 0.06 0.05 0.00 0.00 0.07 0.01
5.4: 0.84 0.00 0.15 0.06 0.05 0.00 0.00 0.06 0.00
5.6: 0.91 0.00 0.16 0.06 0.06 0.00 0.00 0.07 0.01
5.8: 0.78 0.00 0.09 0.05 0.06 0.00 0.00 0.07 0.01
6.0: 0.77 0.00 0.06 0.05 0.06 0.00 0.00 0.08 0.00

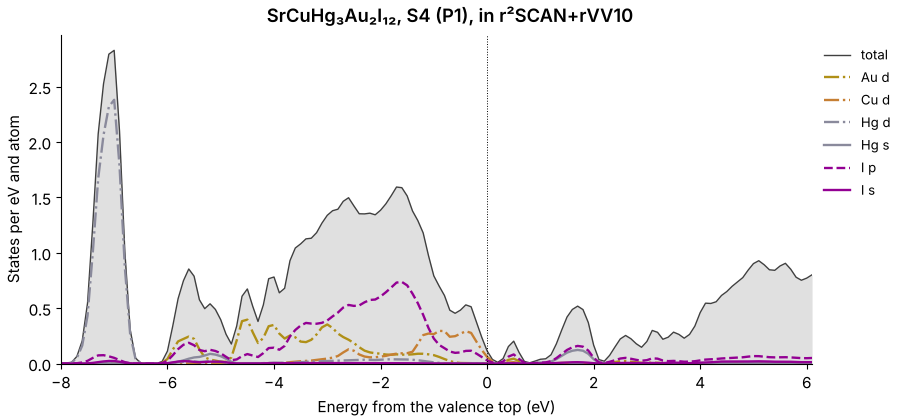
Density of states of S4, smeared by 0.1 eV. The gap on the k-mesh is 0.45 eV. The valence top has most weight on Cu d, and the conduction bottom on I p. No bands along a path were calculated for this cell of 38 atoms.

S44, an ordered state, has 38 atoms in the cell that was calculated.
Relaxed:
P1; a 4.415, b 16.056, c 21.635, α 76.2, β 84.3, γ 90.0
Sr 0.640 0.450 0.316
Sr 0.019 0.253 0.509
Cu 0.746 0.978 0.187
Cu 0.018 0.859 0.514
Hg 0.265 0.177 0.058
Hg 0.216 0.799 0.833
Hg 0.505 0.657 0.622
Hg 0.452 0.859 0.009
Hg 0.221 0.512 0.146
Hg 0.496 0.452 0.802
Au 0.881 0.919 0.350
Au 0.623 0.233 0.681
Au 0.138 0.110 0.673
Au 0.914 0.311 0.936
I 0.078 0.004 0.432
I 0.445 0.086 0.571
I 0.160 0.957 0.918
I 0.283 0.996 0.116
I 0.771 0.251 0.111
I 0.490 0.702 0.927
I 0.183 0.351 0.239
I 0.555 0.632 0.755
I 0.581 0.245 0.398
I 0.482 0.837 0.583
I 0.764 0.068 0.269
I 0.886 0.874 0.741
I 0.085 0.462 0.425
I 0.036 0.579 0.575
I 0.245 0.445 0.929
I 0.760 0.526 0.063
I 0.799 0.775 0.095
I 0.582 0.177 0.938
I 0.694 0.833 0.269
I 0.789 0.117 0.777
I 0.002 0.770 0.430
I 0.491 0.353 0.585
I 0.176 0.610 0.238
I 0.006 0.375 0.753
Sr has 7 I at 3.25–3.61 Å; Cu has 4 I at 2.56–2.66 Å; Hg has 2 or 4 I at 2.63–2.98 Å; Au has 2 or 4 I at 2.58–2.69 Å.
By those neighbours, the Sr polyhedra share edges and faces with one another and form chains; the Cu polyhedra share corners with one another and form chains; the Hg polyhedra share corners with one another and form isolated groups and chains; the Au polyhedra share corners with one another and form isolated groups. All the bonds between cations and anions together form isolated groups, chains and sheets.
Volume 38.98 Å³/atom. Energy +4.9 meV/atom above DFT's lowest, where the learned potential had +4.1 above its own lowest of these.
On the final k-mesh, 5×2×1, the largest force is 0.035 eV/Å.
The gap is 0.52 eV, and the smallest direct one 0.55 eV.
The valence top lies at k = (0.000, 0.000, 0.000) in the calculated cell's axes, and is 65% Cu d and 31% I p. Its inverse masses along x, y and z are 0.72, 0.00 and -0.03 per electron mass.
The conduction bottom lies at k = (0.400, 0.000, 0.000) in the calculated cell's axes, and is 57% I p, 31% Au d and 8% Cu d. Its inverse masses along x, y and z are 0.08, 0.03 and 0.08 per electron mass.
The relaxation and the bands in r²SCAN+rVV10 took 6884 s on 60 CPU cores (AMD EPYC).
In our DFT code, on that code's own k-mesh, r²SCAN without rVV10 gives a gap of 0.52 eV and the hybrid with 17.7% exact exchange 1.60 eV. That share is 1/ε∞, with ε∞ = 5.63 from r²SCAN's linear response for S1, since this one's own ε∞ wasn't calculated. Adding the shift gives 1.60 eV.

S455, an ordered state, has 19 atoms in the cell that was calculated.
Its relaxation, from the learned potential's structure, with the volume in Å³/atom, the pressure in GPa, the largest force in eV/Å and the energy in meV/atom above the last step's:
36.349 +0.93 0.290 +4.94
37.080 +0.61 0.294 +3.79
37.204 +0.28 0.125 +0.59
37.444 -0.07 0.056 +0.02
37.462 -0.07 0.187 -0.16
37.482 -0.09 0.144 +1.00
37.401 +0.03 0.065 +0.08
37.431 +0.01 0.054 -0.18
37.431 -0.23 0.051 -0.21
36.686 +0.22 0.049 +0.31
37.247 +0.02 0.014 -0.24
37.369 +0.01 0.012 -0.26
38.336 -0.27 0.041 +0.67
37.902 -0.15 0.009 0.00
Relaxed:
P1; a 4.365, b 8.269, c 20.537, α 99.7, β 94.2, γ 98.0
Sr 0.020 0.540 0.992
Cu 0.623 0.666 0.148
Hg 0.547 0.783 0.642
Hg 0.281 0.190 0.814
Hg 0.972 0.478 0.477
Au 0.296 0.108 0.332
Au 0.529 0.940 0.223
I 0.198 0.862 0.543
I 0.768 0.041 0.405
I 0.616 0.848 0.058
I 0.940 0.113 0.913
I 0.478 0.562 0.875
I 0.514 0.364 0.081
I 0.987 0.726 0.730
I 0.975 0.192 0.229
I 0.330 0.378 0.569
I 0.568 0.519 0.380
I 0.664 0.195 0.717
I 0.131 0.672 0.227
Sr has 7 I at 3.25–3.59 Å; Cu has 4 I at 2.57–2.79 Å; Hg has 2 or 3 I at 2.66–3.17 Å (uncounted ones from 3.22); Au has 2 or 3 I at 2.63–2.88 Å.
By those neighbours, the Sr polyhedra share faces with one another and form chains; the Cu polyhedra share corners with one another and form chains; the Hg polyhedra share corners with one another and form isolated groups and chains; the Au polyhedra share corners with one another and form chains. All the bonds between cations and anions together form isolated groups and chains.

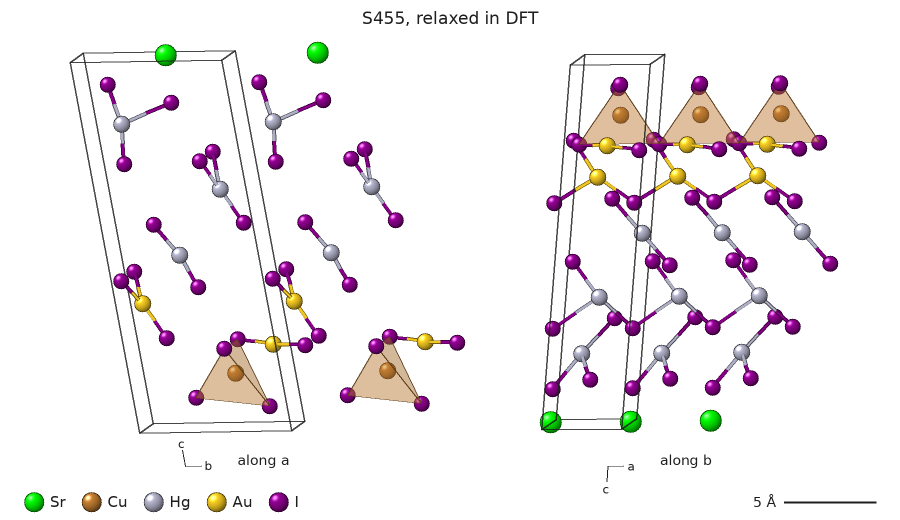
S455, relaxed in DFT, seen along a (left) and along b (right), with its conventional cell outlined. Polyhedra are drawn round Cu, and the bonds of Sr are left out.

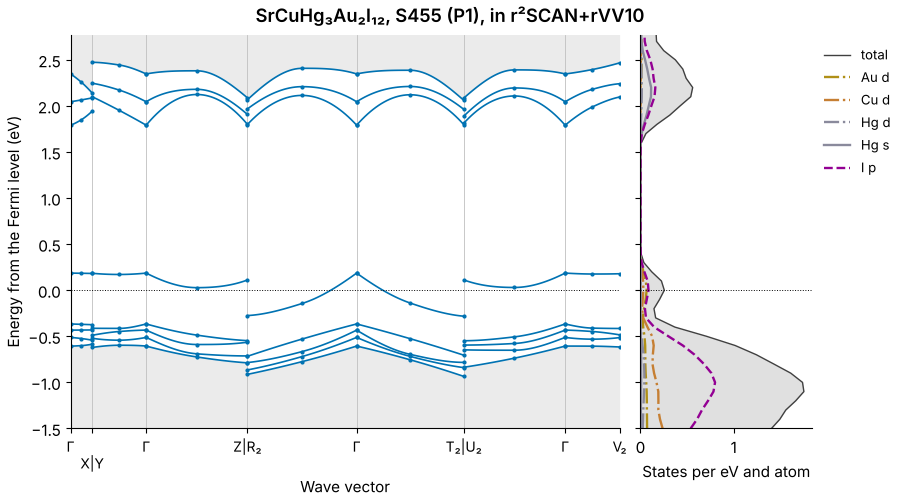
Bands and density of states of S455, in its cell of 19 atoms. It is a metal. Dots are calculated levels and lines join them in order of energy; only 8 bands round the Fermi level were kept, and any others lie in the grey areas.

S46, an ordered state, has 38 atoms in the cell that was calculated.
Relaxed:
P1; a 4.403, b 16.084, c 21.553, α 104.0, β 95.6, γ 90.1
Sr 0.295 0.554 0.318
Sr 0.866 0.751 0.511
Cu 0.281 0.026 0.189
Cu 0.883 0.145 0.515
Hg 0.689 0.827 0.062
Hg 0.390 0.206 0.836
Hg 0.499 0.346 0.625
Hg 0.790 0.148 0.012
Hg 0.001 0.653 0.890
Hg 0.703 0.493 0.147
Au 0.579 0.085 0.352
Au 0.137 0.898 0.675
Au 0.630 0.776 0.682
Au 0.438 0.511 0.760
I 0.857 0.000 0.434
I 0.349 0.919 0.572
I 0.402 0.051 0.920
I 0.750 0.008 0.119
I 0.238 0.749 0.110
I 0.754 0.303 0.930
I 0.764 0.653 0.240
I 0.717 0.372 0.759
I 0.320 0.759 0.400
I 0.413 0.167 0.586
I 0.378 0.936 0.272
I 0.971 0.132 0.743
I 0.847 0.542 0.428
I 0.983 0.426 0.580
I 0.536 0.575 0.939
I 0.163 0.476 0.063
I 0.226 0.229 0.099
I 0.854 0.829 0.940
I 0.312 0.171 0.271
I 0.888 0.893 0.780
I 0.784 0.234 0.432
I 0.414 0.652 0.588
I 0.752 0.395 0.240
I 0.148 0.651 0.765
Sr has 7 I at 3.25–3.62 Å; Cu has 4 I at 2.55–2.66 Å; Hg has 2 or 4 I at 2.63–2.94 Å; Au has 2 or 4 I at 2.56–2.69 Å.
By those neighbours, the Sr polyhedra share edges and faces with one another and form chains; the Cu polyhedra share corners with one another and form chains; the Hg polyhedra share corners with one another and form isolated groups and chains; the Au polyhedra share corners with one another and form isolated groups. All the bonds between cations and anions together form isolated groups, chains and sheets.
Volume 38.77 Å³/atom. Energy +4.8 meV/atom above DFT's lowest, where the learned potential had +4.2 above its own lowest of these.
On the final k-mesh, 5×2×1, the largest force is 0.056 eV/Å.
The gap is 0.50 eV, and the smallest direct one 0.53 eV.
The valence top lies at k = (0.000, 0.000, 0.000) in the calculated cell's axes, and is 66% Cu d and 31% I p. Its inverse masses along x, y and z are 1.25, 0.00 and -0.01 per electron mass.
The conduction bottom lies at k = (0.400, 0.000, 0.000) in the calculated cell's axes, and is 57% I p, 31% Au d and 9% Cu d. Its inverse masses along x, y and z are 0.08, 0.01 and 0.07 per electron mass.
The relaxation and the bands in r²SCAN+rVV10 took 4898 s on 60 CPU cores (AMD EPYC).
In our DFT code, on that code's own k-mesh, r²SCAN without rVV10 gives a gap of 0.51 eV and the hybrid with 17.7% exact exchange 1.60 eV. That share is 1/ε∞, with ε∞ = 5.63 from r²SCAN's linear response for S1, since this one's own ε∞ wasn't calculated. Adding the shift gives 1.58 eV.

S5, an ordered state, has 38 atoms in the cell that was calculated.
Its relaxation, from the learned potential's structure, with the volume in Å³/atom, the pressure in GPa, the largest force in eV/Å and the energy in meV/atom above the last step's:
37.265 +1.04 0.389 +6.06
38.014 +0.65 0.409 +5.01
38.174 +0.23 0.141 +0.72
38.428 +0.01 0.085 +0.18
38.763 -0.16 0.049 +0.22
38.697 -0.11 0.022 +0.13
38.585 -0.08 0.016 +0.05
38.468 -0.04 0.023 0.00
Relaxed:
P1; a 4.405, b 16.272, c 21.214, α 105.2, β 94.8, γ 90.2
Sr 0.378 0.560 0.319
Sr 0.982 0.764 0.515
Cu 0.303 0.024 0.187
Cu 0.026 0.161 0.524
Hg 0.753 0.825 0.061
Hg 0.618 0.131 0.827
Hg 0.514 0.368 0.639
Hg 0.806 0.218 0.013
Hg 0.262 0.641 0.886
Hg 0.826 0.493 0.145
Au 0.163 0.092 0.355
Au 0.333 0.779 0.687
Au 0.817 0.901 0.681
Au 0.611 0.500 0.764
I 0.962 0.014 0.441
I 0.540 0.931 0.577
I 0.740 0.047 0.924
I 0.774 0.004 0.115
I 0.248 0.747 0.108
I 0.717 0.303 0.916
I 0.839 0.654 0.238
I 0.291 0.369 0.768
I 0.430 0.766 0.401
I 0.560 0.188 0.596
I 0.284 0.941 0.274
I 0.101 0.121 0.740
I 0.922 0.553 0.431
I 0.982 0.437 0.584
I 0.772 0.569 0.940
I 0.287 0.466 0.060
I 0.330 0.226 0.098
I 0.467 0.815 0.934
I 0.350 0.171 0.270
I 0.124 0.884 0.788
I 0.042 0.242 0.436
I 0.507 0.662 0.590
I 0.854 0.400 0.242
I 0.935 0.634 0.763
Sr has 7 I at 3.25–3.57 Å; Cu has 4 I at 2.56–2.66 Å; Hg has 4 I at 2.77–2.98 Å; Au has 2 or 4 I at 2.58–2.68 Å.
By those neighbours, the Sr polyhedra share edges and faces with one another and form chains; the Cu polyhedra share corners with one another and form chains; the Hg polyhedra share corners and edges with one another and form chains; the Au polyhedra share corners with one another and form isolated groups. All the bonds between cations and anions together form chains and sheets.

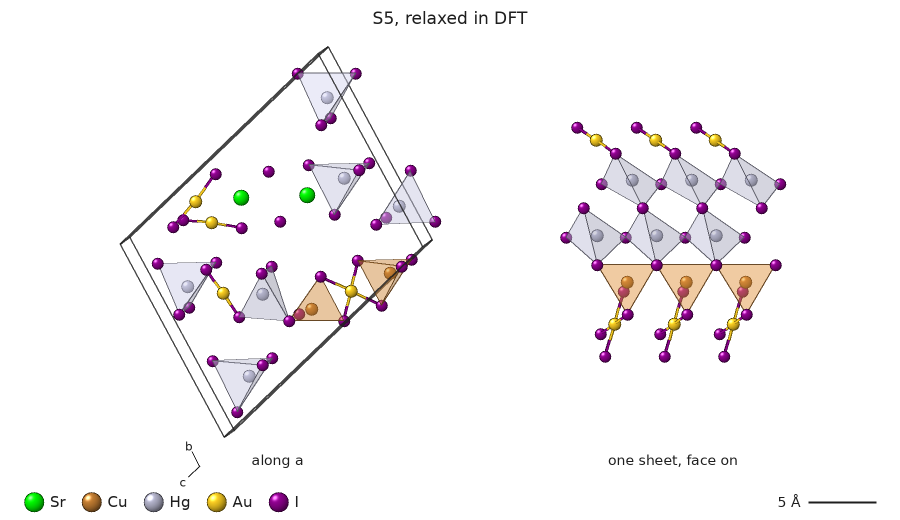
S5, relaxed in DFT, seen along a (left) and as one sheet, face on (right), with its conventional cell outlined. Polyhedra are drawn round Cu and Hg, and the bonds of Sr are left out.

Volume 38.47 Å³/atom. Energy +3.1 meV/atom above DFT's lowest, where the learned potential had +2.7 above its own lowest of these.
On the final k-mesh, 5×2×1, the largest force is 0.029 eV/Å.
The gap is 0.47 eV, and the smallest direct one 0.49 eV.
The valence top lies at k = (0.000, 0.500, 0.000) in the calculated cell's axes, and is 66% Cu d and 31% I p. Its inverse masses along x, y and z are 1.28, 0.00 and -0.04 per electron mass.
The conduction bottom lies at k = (0.400, 0.500, 0.000) in the calculated cell's axes, and is 57% I p, 31% Au d and 9% Cu d. Its inverse masses along x, y and z are 0.04, 0.03 and 0.03 per electron mass.
The relaxation and the bands in r²SCAN+rVV10 took 80.38 CPU core-hours.
In our DFT code, on that code's own k-mesh, r²SCAN without rVV10 gives a gap of 0.48 eV and the hybrid with 17.7% exact exchange 1.56 eV. That share is 1/ε∞, with ε∞ = 5.63 from r²SCAN's linear response for S1, since this one's own ε∞ wasn't calculated. Adding the shift gives 1.56 eV.
The density of states per eV and atom, smeared by 0.1 eV, against the energy in eV from the valence top. An orbital's share counts only what lies in the atoms' spheres. Energies with no states are left out. Columns: total, Cu d, Sr d, I p, I d, Au d, Hg s, Hg p, Hg d.
-7.8: 0.01 0.00 0.00 0.00 0.00 0.00 0.00 0.00 0.00
-7.6: 0.19 0.00 0.00 0.01 0.00 0.00 0.00 0.00 0.15
-7.4: 1.11 0.00 0.00 0.05 0.00 0.00 0.00 0.00 0.88
-7.2: 2.58 0.00 0.00 0.08 0.00 0.01 0.00 0.00 2.11
-7.0: 2.83 0.00 0.00 0.05 0.00 0.01 0.00 0.00 2.38
-6.8: 1.15 0.00 0.00 0.01 0.00 0.00 0.00 0.00 0.99
-6.6: 0.03 0.00 0.00 0.00 0.00 0.00 0.00 0.00 0.03
-6.0: 0.11 0.00 0.00 0.02 0.00 0.04 0.00 0.00 0.00
-5.8: 0.57 0.00 0.00 0.13 0.00 0.21 0.01 0.00 0.01
-5.6: 0.83 0.00 0.00 0.18 0.00 0.24 0.04 0.00 0.02
-5.4: 0.62 0.00 0.00 0.13 0.00 0.14 0.06 0.00 0.02
-5.2: 0.53 0.00 0.00 0.12 0.00 0.04 0.09 0.00 0.02
-5.0: 0.40 0.00 0.00 0.09 0.00 0.01 0.07 0.00 0.02
-4.8: 0.17 0.00 0.00 0.03 0.00 0.05 0.02 0.00 0.00
-4.6: 0.57 0.00 0.00 0.06 0.00 0.37 0.00 0.00 0.00
-4.4: 0.57 0.00 0.00 0.08 0.00 0.31 0.00 0.00 0.00
-4.2: 0.62 0.00 0.00 0.11 0.00 0.28 0.00 0.00 0.01
-4.0: 0.75 0.00 0.00 0.14 0.00 0.33 0.00 0.00 0.01
-3.8: 0.61 0.01 0.00 0.14 0.00 0.20 0.00 0.01 0.01
-3.6: 1.11 0.02 0.00 0.32 0.00 0.25 0.00 0.02 0.01
-3.4: 1.14 0.02 0.00 0.35 0.00 0.23 0.00 0.02 0.02
-3.2: 1.19 0.03 0.00 0.34 0.00 0.31 0.00 0.02 0.02
-3.0: 1.29 0.05 0.00 0.40 0.00 0.30 0.00 0.02 0.02
-2.8: 1.30 0.06 0.00 0.44 0.00 0.23 0.00 0.02 0.02
-2.6: 1.48 0.13 0.00 0.53 0.00 0.20 0.00 0.02 0.03
-2.4: 1.39 0.09 0.00 0.54 0.00 0.15 0.00 0.03 0.03
-2.2: 1.33 0.05 0.01 0.56 0.00 0.09 0.00 0.03 0.03
-2.0: 1.32 0.06 0.01 0.57 0.00 0.09 0.00 0.02 0.03
-1.8: 1.51 0.08 0.01 0.68 0.00 0.08 0.00 0.02 0.04
-1.6: 1.58 0.09 0.01 0.73 0.00 0.08 0.00 0.01 0.04
-1.4: 1.44 0.09 0.01 0.67 0.00 0.09 0.00 0.01 0.03
-1.2: 1.24 0.26 0.00 0.47 0.00 0.08 0.00 0.01 0.03
-1.0: 0.76 0.25 0.00 0.22 0.00 0.07 0.00 0.00 0.01
-0.8: 0.66 0.32 0.00 0.14 0.00 0.05 0.00 0.00 0.00
-0.6: 0.42 0.23 0.00 0.09 0.00 0.01 0.00 0.00 0.00
-0.4: 0.54 0.30 0.00 0.12 0.00 0.00 0.00 0.00 0.00
-0.2: 0.41 0.22 0.00 0.10 0.00 0.00 0.00 0.00 0.00
0.0: 0.14 0.07 0.00 0.04 0.00 0.00 0.00 0.00 0.00
0.2: 0.01 0.00 0.00 0.00 0.00 0.00 0.00 0.00 0.00
0.4: 0.14 0.01 0.00 0.06 0.00 0.03 0.00 0.00 0.00
0.6: 0.11 0.01 0.00 0.05 0.00 0.03 0.00 0.00 0.00
0.8: 0.01 0.00 0.00 0.00 0.00 0.00 0.00 0.00 0.00
1.0: 0.04 0.00 0.00 0.01 0.00 0.00 0.01 0.00 0.00
1.2: 0.14 0.00 0.00 0.04 0.00 0.00 0.03 0.00 0.00
1.4: 0.29 0.00 0.00 0.08 0.01 0.00 0.07 0.00 0.00
1.6: 0.53 0.00 0.00 0.16 0.01 0.01 0.13 0.00 0.00
1.8: 0.41 0.00 0.00 0.13 0.01 0.00 0.10 0.00 0.00
2.0: 0.16 0.00 0.00 0.05 0.00 0.00 0.04 0.00 0.00
2.2: 0.01 0.00 0.00 0.00 0.00 0.00 0.00 0.00 0.00
2.4: 0.14 0.00 0.00 0.03 0.01 0.01 0.00 0.00 0.00
2.6: 0.27 0.00 0.01 0.06 0.01 0.02 0.00 0.00 0.00
2.8: 0.17 0.00 0.00 0.03 0.01 0.01 0.00 0.00 0.00
3.0: 0.20 0.00 0.01 0.03 0.01 0.01 0.00 0.00 0.00
3.2: 0.29 0.00 0.01 0.05 0.01 0.01 0.00 0.00 0.00
3.4: 0.23 0.00 0.02 0.02 0.01 0.00 0.00 0.01 0.00
3.6: 0.30 0.00 0.02 0.02 0.01 0.00 0.00 0.01 0.00
3.8: 0.32 0.00 0.04 0.02 0.01 0.00 0.00 0.02 0.00
4.0: 0.42 0.00 0.04 0.03 0.02 0.00 0.00 0.03 0.00
4.2: 0.45 0.00 0.04 0.03 0.02 0.00 0.00 0.03 0.00
4.4: 0.60 0.00 0.04 0.04 0.03 0.00 0.00 0.04 0.01
4.6: 0.71 0.00 0.06 0.05 0.04 0.00 0.00 0.05 0.01
4.8: 0.79 0.00 0.06 0.06 0.05 0.00 0.00 0.06 0.01
5.0: 0.84 0.00 0.11 0.06 0.05 0.00 0.00 0.07 0.00
5.2: 0.91 0.00 0.13 0.06 0.06 0.00 0.00 0.07 0.01
5.4: 0.85 0.00 0.14 0.06 0.05 0.00 0.00 0.06 0.00
5.6: 0.86 0.00 0.16 0.06 0.06 0.00 0.00 0.07 0.00
5.8: 0.78 0.00 0.10 0.05 0.06 0.00 0.00 0.06 0.00
6.0: 0.82 0.00 0.06 0.05 0.07 0.00 0.00 0.08 0.01

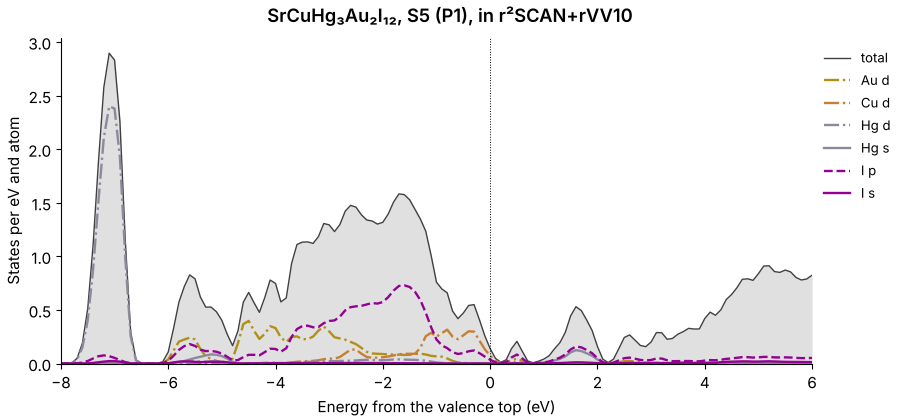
Density of states of S5, smeared by 0.1 eV. The gap on the k-mesh is 0.47 eV. The valence top has most weight on Cu d, and the conduction bottom on I p. No bands along a path were calculated for this cell of 38 atoms.

S514, an ordered state, has 19 atoms in the cell that was calculated.
Its relaxation, from the learned potential's structure, with the volume in Å³/atom, the pressure in GPa, the largest force in eV/Å and the energy in meV/atom above the last step's:
36.513 +1.10 0.293 +5.08
37.248 +0.61 0.279 +4.10
37.313 +0.17 0.124 +0.89
37.313 +0.29 0.124 +0.86
38.063 +0.07 0.127 +1.14
37.463 +0.02 0.026 +0.04
37.541 +0.01 0.013 0.00
Relaxed:
P1; a 4.354, b 8.237, c 20.542, α 79.7, β 88.9, γ 79.8
Sr 0.898 0.530 0.003
Cu 0.374 0.647 0.848
Hg 0.378 0.794 0.348
Hg 0.630 0.185 0.184
Hg 0.117 0.440 0.519
Au 0.756 0.099 0.666
Au 0.487 0.923 0.773
I 0.995 0.835 0.450
I 0.342 0.013 0.593
I 0.309 0.837 0.936
I 0.263 0.200 0.289
I 0.027 0.107 0.089
I 0.462 0.344 0.917
I 0.814 0.729 0.259
I 0.032 0.181 0.767
I 0.742 0.356 0.433
I 0.467 0.492 0.617
I 0.380 0.557 0.119
I 0.895 0.650 0.769
Sr has 7 I at 3.26–3.56 Å; Cu has 4 I at 2.58–2.76 Å; Hg has 2 or 3 I at 2.66–3.13 Å; Au has 2 or 3 I at 2.62–2.98 Å.
By those neighbours, the Sr polyhedra share faces with one another and form chains; the Cu polyhedra share corners with one another and form chains; no two Hg share an anion; the Au polyhedra share corners with one another and form chains. All the bonds between cations and anions together form isolated groups and chains.

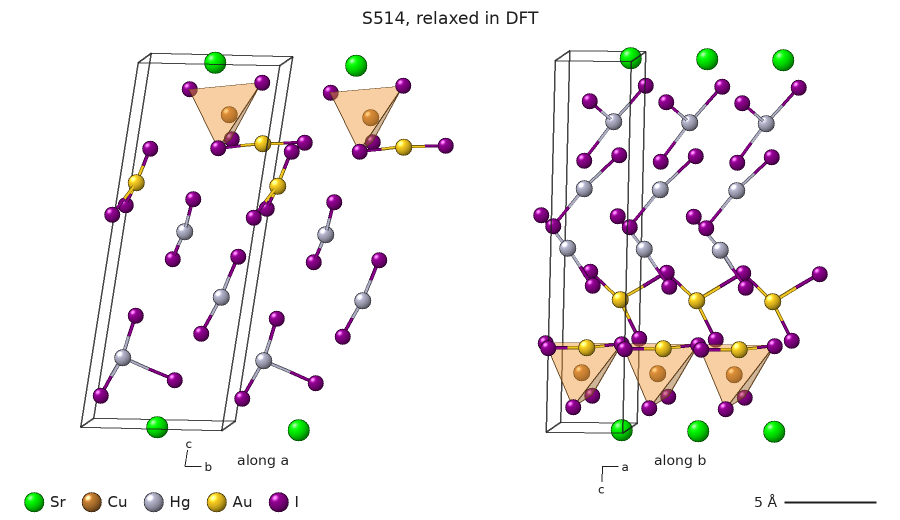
S514, relaxed in DFT, seen along a (left) and along b (right), with its conventional cell outlined. Polyhedra are drawn round Cu, and the bonds of Sr are left out.

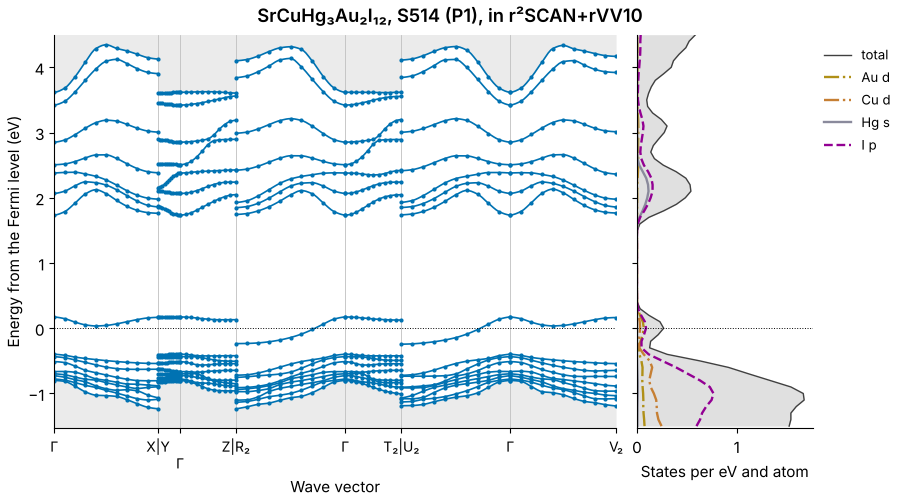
Bands and density of states of S514, in its cell of 19 atoms. It is a metal. Dots are calculated levels and lines join them in order of energy; only 16 bands round the Fermi level were kept, and any others lie in the grey areas.

S52, an ordered state, has 38 atoms in the cell that was calculated.
Relaxed:
P1; a 4.410, b 16.767, c 20.398, α 104.3, β 93.0, γ 96.2
Sr 0.211 0.566 0.327
Sr 0.821 0.779 0.519
Cu 0.437 0.009 0.170
Cu 0.967 0.163 0.519
Hg 0.734 0.808 0.054
Hg 0.417 0.126 0.830
Hg 0.705 0.367 0.632
Hg 0.540 0.221 0.022
Hg 0.163 0.628 0.882
Hg 0.648 0.490 0.148
Au 0.705 0.085 0.343
Au 0.616 0.797 0.697
Au 0.181 0.915 0.689
Au 0.498 0.486 0.750
I 0.934 0.017 0.438
I 0.375 0.942 0.578
I 0.512 0.053 0.936
I 0.909 0.983 0.095
I 0.201 0.736 0.106
I 0.517 0.297 0.916
I 0.716 0.651 0.238
I 0.105 0.362 0.757
I 0.295 0.771 0.399
I 0.498 0.194 0.593
I 0.474 0.934 0.266
I 0.907 0.115 0.741
I 0.741 0.567 0.445
I 0.205 0.430 0.567
I 0.642 0.557 0.936
I 0.113 0.460 0.059
I 0.069 0.234 0.112
I 0.443 0.796 0.924
I 0.481 0.154 0.250
I 0.963 0.891 0.800
I 0.934 0.235 0.421
I 0.307 0.686 0.599
I 0.642 0.408 0.254
I 0.880 0.615 0.750
Sr has 7 I at 3.25–3.55 Å; Cu has 4 I at 2.56–2.66 Å; Hg has 4 I at 2.78–3.04 Å; Au has 2 or 4 I at 2.58–2.69 Å.
By those neighbours, the Sr polyhedra share edges and faces with one another and form chains; the Cu polyhedra share corners with one another and form chains; the Hg polyhedra share corners and edges with one another and form chains; the Au polyhedra share corners with one another and form isolated groups. All the bonds between cations and anions together form chains and sheets.
Volume 38.11 Å³/atom. Energy +4.2 meV/atom above DFT's lowest, where the learned potential had +4.5 above its own lowest of these.
On the final k-mesh, 5×2×2, the largest force is 0.036 eV/Å.
The gap is 0.50 eV, and the smallest direct one 0.53 eV.
The valence top lies at k = (0.000, 0.500, 0.500) in the calculated cell's axes, and is 66% Cu d and 31% I p. Its inverse masses along x, y and z are 1.09, 0.02 and 0.04 per electron mass.
The conduction bottom lies at k = (0.400, 0.500, 0.500) in the calculated cell's axes, and is 56% I p, 31% Au d and 9% Cu d. Its inverse masses along x, y and z are 0.09, 0.16 and 0.04 per electron mass.
The relaxation and the bands in r²SCAN+rVV10 took 152.55 CPU core-hours.
In our DFT code, on that code's own k-mesh, r²SCAN without rVV10 gives a gap of 0.51 eV and the hybrid with 17.7% exact exchange 1.59 eV. That share is 1/ε∞, with ε∞ = 5.63 from r²SCAN's linear response for S1, since this one's own ε∞ wasn't calculated. Adding the shift gives 1.58 eV.

S59, an ordered state, has 38 atoms in the cell that was calculated.
Relaxed:
P1; a 4.415, b 16.085, c 21.636, α 77.0, β 85.6, γ 89.8
Sr 0.024 0.564 0.680
Sr 0.574 0.752 0.487
Cu 0.891 0.032 0.812
Cu 0.629 0.143 0.488
Hg 0.376 0.840 0.943
Hg 0.533 0.205 0.156
Hg 0.110 0.340 0.376
Hg 0.252 0.165 0.981
Hg 0.932 0.664 0.105
Hg 0.494 0.507 0.850
Au 0.749 0.088 0.650
Au 0.322 0.769 0.319
Au 0.824 0.891 0.323
Au 0.546 0.500 0.241
I 0.535 0.002 0.570
I 0.045 0.917 0.425
I 0.572 0.062 0.065
I 0.365 0.016 0.881
I 0.869 0.760 0.896
I 0.247 0.311 0.067
I 0.487 0.665 0.758
I 0.230 0.367 0.241
I 0.043 0.766 0.597
I 0.152 0.163 0.418
I 0.871 0.940 0.730
I 0.882 0.127 0.245
I 0.566 0.546 0.572
I 0.611 0.423 0.420
I 0.461 0.582 0.060
I 0.960 0.490 0.934
I 0.891 0.246 0.895
I 0.120 0.837 0.067
I 0.945 0.175 0.731
I 0.551 0.884 0.221
I 0.635 0.236 0.569
I 0.113 0.649 0.413
I 0.505 0.408 0.758
I 0.858 0.636 0.239
Sr has 7 I at 3.25–3.62 Å; Cu has 4 I at 2.55–2.67 Å; Hg has 2 or 4 I at 2.64–2.94 Å; Au has 2 or 4 I at 2.57–2.69 Å.
By those neighbours, the Sr polyhedra share edges and faces with one another and form chains; the Cu polyhedra share corners with one another and form chains; the Hg polyhedra share corners with one another and form isolated groups and chains; the Au polyhedra share corners with one another and form isolated groups. All the bonds between cations and anions together form isolated groups, chains and sheets.
Volume 39.27 Å³/atom. Energy +6.3 meV/atom above DFT's lowest, where the learned potential had +4.8 above its own lowest of these.
On the final k-mesh, 5×2×1, the largest force is 0.043 eV/Å.
The gap is 0.51 eV, and the smallest direct one 0.54 eV.
The valence top lies at k = (0.000, 0.000, 0.000) in the calculated cell's axes, and is 64% Cu d and 32% I p. Its inverse masses along x, y and z are 1.01, 0.01 and 0.00 per electron mass.
The conduction bottom lies at k = (0.400, 0.500, 0.000) in the calculated cell's axes, and is 56% I p, 31% Au d and 10% Cu d. Its inverse masses along x, y and z are 0.05, -0.01 and 0.01 per electron mass.
The relaxation and the bands in r²SCAN+rVV10 took 5466 s on 60 CPU cores (AMD EPYC).
In our DFT code, on that code's own k-mesh, r²SCAN without rVV10 gives a gap of 0.53 eV and the hybrid with 17.7% exact exchange 1.60 eV. That share is 1/ε∞, with ε∞ = 5.63 from r²SCAN's linear response for S1, since this one's own ε∞ wasn't calculated. Adding the shift gives 1.58 eV.

S65, an ordered state, has 38 atoms in the cell that was calculated.
Relaxed:
P1; a 4.402, b 16.291, c 21.652, α 104.5, β 94.9, γ 92.5
Sr 0.152 0.444 0.671
Sr 0.553 0.246 0.477
Cu 0.255 0.976 0.813
Cu 0.569 0.861 0.486
Hg 0.790 0.804 0.166
Hg 0.039 0.661 0.378
Hg 0.049 0.847 0.989
Hg 0.410 0.289 0.025
Hg 0.718 0.508 0.842
Hg 0.867 0.461 0.197
Au 0.433 0.917 0.648
Au 0.766 0.229 0.305
Au 0.061 0.121 0.880
Au 0.231 0.107 0.310
I 0.653 0.004 0.569
I 0.039 0.081 0.414
I 0.779 0.949 0.081
I 0.783 0.980 0.886
I 0.290 0.272 0.892
I 0.053 0.701 0.072
I 0.674 0.348 0.749
I 0.025 0.638 0.243
I 0.094 0.239 0.588
I 0.035 0.839 0.416
I 0.340 0.064 0.731
I 0.451 0.881 0.255
I 0.605 0.454 0.562
I 0.545 0.579 0.420
I 0.645 0.460 0.070
I 0.257 0.527 0.926
I 0.372 0.767 0.898
I 0.926 0.206 0.067
I 0.213 0.833 0.727
I 0.461 0.123 0.206
I 0.533 0.770 0.566
I 0.025 0.345 0.402
I 0.708 0.604 0.749
I 0.366 0.382 0.240
Sr has 7 I at 3.25–3.58 Å; Cu has 4 I at 2.55–2.71 Å; Hg has 2 or 4 I at 2.64–2.89 Å; Au has 2 or 4 I at 2.57–2.68 Å.
By those neighbours, the Sr polyhedra share edges and faces with one another and form chains; the Cu polyhedra share corners with one another and form chains; the Hg polyhedra share corners with one another and form isolated groups and chains; the Au polyhedra share corners with one another and form isolated groups. All the bonds between cations and anions together form isolated groups, chains and sheets.
Volume 39.33 Å³/atom. Energy +4.8 meV/atom above DFT's lowest, where the learned potential had +5.0 above its own lowest of these.
On the final k-mesh, 5×2×1, the largest force is 0.038 eV/Å.
The gap is 0.44 eV, and the smallest direct one 0.49 eV.
The valence top lies at k = (0.000, 0.000, 0.000) in the calculated cell's axes, and is 56% Cu d, 35% I p and 6% Au d. Its inverse masses along x, y and z are -0.10, 0.04 and 0.13 per electron mass.
The conduction bottom lies at k = (0.400, 0.000, 0.000) in the calculated cell's axes, and is 56% I p, 32% Au d and 9% Cu d. Its inverse masses along x, y and z are 0.07, 0.06 and -0.04 per electron mass.
The relaxation and the bands in r²SCAN+rVV10 took 3752 s on 60 CPU cores (AMD EPYC).
In our DFT code, on that code's own k-mesh, r²SCAN without rVV10 gives a gap of 0.45 eV and the hybrid with 17.7% exact exchange 1.48 eV. That share is 1/ε∞, with ε∞ = 5.63 from r²SCAN's linear response for S1, since this one's own ε∞ wasn't calculated. Adding the shift gives 1.48 eV.

S7, an ordered state of polymorph S12, has 38 atoms in the cell that was calculated.
Relaxed:
P1; a 4.408, b 16.060, c 21.421, α 104.3, β 95.1, γ 91.4
Sr 0.979 0.441 0.683
Sr 0.350 0.242 0.489
Cu 0.064 0.968 0.810
Cu 0.356 0.843 0.478
Hg 0.557 0.166 0.932
Hg 0.852 0.860 0.168
Hg 0.847 0.637 0.366
Hg 0.590 0.777 0.987
Hg 0.235 0.337 0.108
Hg 0.623 0.504 0.855
Au 0.204 0.907 0.645
Au 0.972 0.229 0.319
Au 0.470 0.107 0.322
Au 0.749 0.506 0.243
I 0.403 0.990 0.561
I 0.767 0.075 0.424
I 0.712 0.948 0.073
I 0.601 0.986 0.882
I 0.032 0.248 0.889
I 0.679 0.690 0.083
I 0.502 0.343 0.762
I 0.081 0.639 0.239
I 0.906 0.234 0.601
I 0.817 0.818 0.407
I 0.086 0.057 0.726
I 0.361 0.878 0.255
I 0.432 0.453 0.574
I 0.377 0.566 0.421
I 0.758 0.423 0.065
I 0.154 0.525 0.940
I 0.069 0.769 0.902
I 0.381 0.166 0.057
I 0.011 0.822 0.727
I 0.139 0.120 0.217
I 0.322 0.757 0.564
I 0.835 0.346 0.417
I 0.535 0.600 0.761
I 0.424 0.369 0.243
Sr has 7 I at 3.24–3.59 Å; Cu has 4 I at 2.56–2.67 Å; Hg has 4 I at 2.75–2.99 Å; Au has 2 or 4 I at 2.58–2.69 Å.
By those neighbours, the Sr polyhedra share edges and faces with one another and form chains; the Cu polyhedra share corners with one another and form chains; the Hg polyhedra share corners and edges with one another and form chains; the Au polyhedra share corners with one another and form isolated groups. All the bonds between cations and anions together form chains and sheets.
Volume 38.47 Å³/atom. Energy +3.6 meV/atom above DFT's lowest, where the learned potential had +2.9 above its own lowest of these.
On the final k-mesh, 5×2×1, the largest force is 0.036 eV/Å.
The gap is 0.51 eV, and the smallest direct one 0.53 eV.
The valence top lies at k = (0.000, 0.500, 0.000) in the calculated cell's axes, and is 67% Cu d and 30% I p. Its inverse masses along x, y and z are 0.85, -0.01 and -0.09 per electron mass.
The conduction bottom lies at k = (0.400, 0.000, 0.000) in the calculated cell's axes, and is 57% I p, 31% Au d and 8% Cu d. Its inverse masses along x, y and z are 0.06, 0.03 and -0.02 per electron mass.
The relaxation and the bands in r²SCAN+rVV10 took 7621 s on 60 CPU cores (Intel(R) Xeon(R) Processor).
In our DFT code, on that code's own k-mesh, r²SCAN without rVV10 gives a gap of 0.51 eV and the hybrid with 17.7% exact exchange 1.60 eV. That share is 1/ε∞, with ε∞ = 5.63 from r²SCAN's linear response for S1, since this one's own ε∞ wasn't calculated. Adding the shift gives 1.60 eV.

S72, an ordered state, has 38 atoms in the cell that was calculated.
Relaxed:
P1; a 4.407, b 15.972, c 21.301, α 106.2, β 93.4, γ 90.3
Sr 0.994 0.560 0.321
Sr 0.553 0.773 0.515
Cu 0.021 0.032 0.193
Cu 0.602 0.184 0.530
Hg 0.466 0.824 0.064
Hg 0.210 0.132 0.829
Hg 0.416 0.202 0.013
Hg 0.820 0.634 0.889
Hg 0.437 0.491 0.147
Hg 0.197 0.442 0.717
Au 0.295 0.106 0.361
Au 0.826 0.779 0.684
Au 0.314 0.904 0.683
Au 0.843 0.336 0.603
I 0.586 0.032 0.445
I 0.091 0.941 0.579
I 0.197 0.041 0.925
I 0.500 0.011 0.121
I 0.016 0.753 0.120
I 0.355 0.299 0.920
I 0.488 0.656 0.243
I 0.722 0.387 0.784
I 0.019 0.773 0.401
I 0.133 0.196 0.606
I 0.129 0.950 0.279
I 0.693 0.110 0.742
I 0.517 0.553 0.432
I 0.508 0.471 0.608
I 0.374 0.573 0.950
I 0.915 0.468 0.062
I 0.917 0.229 0.101
I 0.747 0.822 0.949
I 0.018 0.182 0.278
I 0.566 0.870 0.787
I 0.459 0.262 0.442
I 0.063 0.670 0.586
I 0.467 0.397 0.243
I 0.085 0.632 0.774
Sr has 7 I at 3.23–3.49 Å; Cu has 4 I at 2.56–2.74 Å; Hg has 4 I at 2.74–3.00 Å; Au has 2 or 4 I at 2.59–2.69 Å.
By those neighbours, the Sr polyhedra share edges and faces with one another and form chains; the Cu polyhedra share corners with one another and form chains; the Hg polyhedra share corners and edges with one another and form chains; the Au polyhedra share corners with one another and form isolated groups. All the bonds between cations and anions together form chains and sheets.
Volume 37.82 Å³/atom. Energy +4.5 meV/atom above DFT's lowest, where the learned potential had +5.4 above its own lowest of these.
On the final k-mesh, 5×2×1, the largest force is 0.037 eV/Å.
The gap is 0.31 eV, and the smallest direct one 0.36 eV.
The valence top lies at k = (0.000, 0.000, 0.000) in the calculated cell's axes, and is 64% Cu d and 32% I p. Its inverse masses along x, y and z are 1.39, 0.00 and -0.01 per electron mass.
The conduction bottom lies at k = (0.400, 0.000, 0.000) in the calculated cell's axes, and is 56% I p, 31% Au d and 8% Cu d. Its inverse masses along x, y and z are 0.09, 0.03 and -0.03 per electron mass.
The relaxation and the bands in r²SCAN+rVV10 took 142.3 CPU core-hours.
In our DFT code, on that code's own k-mesh, r²SCAN without rVV10 gives a gap of 0.31 eV and the hybrid with 17.7% exact exchange 1.34 eV. That share is 1/ε∞, with ε∞ = 5.63 from r²SCAN's linear response for S1, since this one's own ε∞ wasn't calculated. Adding the shift gives 1.34 eV.

S9, an ordered state, has 38 atoms in the cell that was calculated.
Relaxed:
P1; a 4.414, b 16.199, c 21.429, α 75.8, β 84.6, γ 89.7
Sr 0.644 0.444 0.325
Sr 0.034 0.243 0.517
Cu 0.736 0.977 0.190
Cu 0.005 0.851 0.521
Hg 0.297 0.176 0.064
Hg 0.392 0.853 0.834
Hg 0.468 0.651 0.634
Hg 0.262 0.790 0.019
Hg 0.772 0.357 0.896
Hg 0.205 0.508 0.154
Au 0.873 0.914 0.356
Au 0.654 0.217 0.689
Au 0.170 0.096 0.680
Au 0.777 0.480 0.773
I 0.075 0.996 0.439
I 0.472 0.075 0.575
I 0.257 0.951 0.924
I 0.268 0.996 0.118
I 0.795 0.252 0.114
I 0.338 0.690 0.929
I 0.187 0.348 0.245
I 0.449 0.613 0.771
I 0.593 0.239 0.404
I 0.472 0.828 0.592
I 0.755 0.063 0.275
I 0.918 0.857 0.749
I 0.093 0.452 0.436
I 0.995 0.568 0.590
I 0.249 0.427 0.951
I 0.745 0.532 0.069
I 0.723 0.775 0.104
I 0.591 0.182 0.940
I 0.684 0.832 0.272
I 0.830 0.100 0.785
I 0.991 0.764 0.436
I 0.504 0.340 0.595
I 0.171 0.603 0.249
I 0.096 0.346 0.771
Sr has 7 I at 3.25–3.60 Å; Cu has 4 I at 2.55–2.66 Å; Hg has 4 I at 2.78–2.96 Å; Au has 2 or 4 I at 2.58–2.69 Å.
By those neighbours, the Sr polyhedra share edges and faces with one another and form chains; the Cu polyhedra share corners with one another and form chains; the Hg polyhedra share corners and edges with one another and form chains; the Au polyhedra share corners with one another and form isolated groups. All the bonds between cations and anions together form chains and sheets.
Volume 38.91 Å³/atom. Energy +4.5 meV/atom above DFT's lowest, where the learned potential had +3.0 above its own lowest of these.
On the final k-mesh, 5×2×1, the largest force is 0.049 eV/Å.
The gap is 0.43 eV, and the smallest direct one 0.45 eV.
The valence top lies at k = (0.000, 0.000, 0.000) in the calculated cell's axes, and is 66% Cu d and 31% I p. Its inverse masses along x, y and z are 1.44, 0.01 and -0.01 per electron mass.
The conduction bottom lies at k = (0.400, 0.000, 0.000) in the calculated cell's axes, and is 57% I p, 31% Au d and 9% Cu d. Its inverse masses along x, y and z are 0.05, 0.01 and -0.01 per electron mass.
The relaxation and the bands in r²SCAN+rVV10 took 6408 s on 60 CPU cores (Intel(R) Xeon(R) Processor).
In our DFT code, on that code's own k-mesh, r²SCAN without rVV10 gives a gap of 0.44 eV and the hybrid with 17.7% exact exchange 1.51 eV. That share is 1/ε∞, with ε∞ = 5.63 from r²SCAN's linear response for S1, since this one's own ε∞ wasn't calculated. Adding the shift gives 1.50 eV.

S95, an ordered state, has 38 atoms in the cell that was calculated.
Relaxed:
P1; a 4.425, b 15.828, c 21.458, α 80.5, β 85.8, γ 83.6
Sr 0.523 0.572 0.662
Sr 0.986 0.762 0.478
Cu 0.553 0.040 0.791
Cu 0.263 0.167 0.489
Hg 0.216 0.453 0.264
Hg 0.734 0.852 0.937
Hg 0.140 0.109 0.158
Hg 0.662 0.263 0.988
Hg 0.333 0.658 0.090
Hg 0.013 0.509 0.829
Au 0.042 0.118 0.655
Au 0.749 0.774 0.311
Au 0.205 0.897 0.320
Au 0.509 0.290 0.410
I 0.414 0.039 0.575
I 0.394 0.926 0.425
I 0.863 0.066 0.064
I 0.514 0.022 0.911
I 0.245 0.761 0.894
I 0.279 0.308 0.081
I 0.940 0.671 0.747
I 0.787 0.358 0.228
I 0.450 0.775 0.591
I 0.850 0.147 0.413
I 0.111 0.975 0.746
I 0.461 0.121 0.254
I 0.069 0.555 0.552
I 0.158 0.433 0.400
I 0.916 0.564 0.051
I 0.490 0.490 0.912
I 0.083 0.250 0.895
I 0.529 0.821 0.071
I 0.643 0.192 0.735
I 0.962 0.881 0.216
I 0.035 0.263 0.571
I 0.567 0.657 0.400
I 0.079 0.414 0.728
I 0.294 0.627 0.227
Sr has 7 I at 3.26–3.59 Å; Cu has 4 I at 2.55–2.98 Å; Hg has 2 or 4 I at 2.63–3.01 Å; Au has 2 or 4 I at 2.57–2.73 Å.
By those neighbours, the Sr polyhedra share edges and faces with one another and form chains; the Cu polyhedra share corners with one another and form chains; the Hg polyhedra share corners with one another and form isolated groups and chains; the Au polyhedra share corners with one another and form isolated groups. All the bonds between cations and anions together form isolated groups, chains and sheets.
Volume 38.71 Å³/atom. Energy +6.1 meV/atom above DFT's lowest, where the learned potential had +6.4 above its own lowest of these.
On the final k-mesh, 5×2×1, the largest force is 0.049 eV/Å.
The gap is 0.27 eV, and the smallest direct one 0.34 eV.
The valence top lies at k = (0.000, 0.000, 0.000) in the calculated cell's axes, and is 54% Cu d, 39% I p and 4% Au d. Its inverse masses along x, y and z are 0.68, 0.04 and -0.03 per electron mass.
The conduction bottom lies at k = (0.400, 0.500, 0.000) in the calculated cell's axes, and is 56% I p, 31% Au d and 10% Cu d. Its inverse masses along x, y and z are 0.08, 0.06 and -0.04 per electron mass.
The relaxation and the bands in r²SCAN+rVV10 took 7856 s on 60 CPU cores (Intel(R) Xeon(R) Processor).
In our DFT code, on that code's own k-mesh, r²SCAN without rVV10 gives a gap of 0.29 eV and the hybrid with 17.7% exact exchange 1.22 eV. That share is 1/ε∞, with ε∞ = 5.63 from r²SCAN's linear response for S1, since this one's own ε∞ wasn't calculated. Adding the shift gives 1.21 eV.

S98, an ordered state, has 38 atoms in the cell that was calculated.
Relaxed:
P1; a 4.410, b 16.008, c 21.448, α 75.3, β 84.8, γ 89.6
Sr 0.638 0.439 0.326
Sr 0.033 0.235 0.520
Cu 0.326 0.269 0.033
Cu 0.987 0.842 0.524
Hg 0.393 0.854 0.834
Hg 0.688 0.062 0.158
Hg 0.459 0.637 0.638
Hg 0.269 0.779 0.022
Hg 0.910 0.319 0.901
Hg 0.192 0.504 0.156
Au 0.878 0.914 0.359
Au 0.660 0.213 0.691
Au 0.175 0.091 0.686
Au 0.763 0.474 0.776
I 0.102 0.990 0.443
I 0.475 0.067 0.582
I 0.244 0.945 0.927
I 0.237 0.992 0.106
I 0.799 0.248 0.103
I 0.332 0.685 0.930
I 0.178 0.341 0.247
I 0.434 0.608 0.774
I 0.589 0.232 0.408
I 0.457 0.819 0.595
I 0.822 0.074 0.282
I 0.913 0.852 0.750
I 0.089 0.448 0.437
I 0.988 0.564 0.587
I 0.270 0.421 0.952
I 0.730 0.524 0.072
I 0.730 0.775 0.106
I 0.527 0.180 0.948
I 0.645 0.843 0.275
I 0.836 0.098 0.790
I 0.952 0.759 0.437
I 0.506 0.335 0.595
I 0.165 0.601 0.250
I 0.110 0.348 0.765
Sr has 7 I at 3.25–3.57 Å; Cu has 4 I at 2.56–2.68 Å; Hg has 3 or 4 I at 2.73–2.95 Å; Au has 2 or 4 I at 2.57–2.69 Å.
By those neighbours, the Sr polyhedra share edges and faces with one another and form chains; the Cu polyhedra share corners with one another and form chains; the Hg polyhedra share corners and edges with one another and form isolated groups and chains; the Au polyhedra share corners with one another and form isolated groups. All the bonds between cations and anions together form chains and sheets.
Volume 38.39 Å³/atom. Energy +9.2 meV/atom above DFT's lowest, where the learned potential had +6.5 above its own lowest of these.
On the final k-mesh, 5×2×1, the largest force is 0.041 eV/Å.
The gap is 0.43 eV, and the smallest direct one 0.48 eV.
The valence top lies at k = (0.000, 0.000, 0.000) in the calculated cell's axes, and is 67% Cu d and 29% I p. Its inverse masses along x, y and z are 1.16, 0.33 and 0.07 per electron mass.
The conduction bottom lies at k = (0.400, 0.000, 0.000) in the calculated cell's axes, and is 59% I p, 32% Au d and 5% Cu d. Its inverse masses along x, y and z are 0.05, 0.03 and -0.05 per electron mass.
The relaxation and the bands in r²SCAN+rVV10 took 233.06 CPU core-hours.
In our DFT code, on that code's own k-mesh, r²SCAN without rVV10 gives a gap of 0.43 eV and the hybrid with 17.7% exact exchange 1.52 eV. That share is 1/ε∞, with ε∞ = 5.63 from r²SCAN's linear response for S1, since this one's own ε∞ wasn't calculated. Adding the shift gives 1.52 eV.
